# The electronic structure of Mg3TeI10, state by state

The nominal charges in Mg3TeI10 are Mg +2, Te +4 and I -1. A search with a learned interatomic potential found its low states, of which a few were chosen to stand for the rest. The states were relaxed in DFT (VASP 6.6.1, r²SCAN+rVV10, PAW, a cutoff of 600 eV, no spin-orbit coupling and no U), keeping their symmetry. They were picked by the potential's energies, as the lowest states of the close polymorphs and of some unlike ones, so some low states are left out. The relaxations used a coarser k-mesh than the final energies and bands. A structure is given by its space group, its conventional cell in Å and degrees, and one atom of each site, with its Wyckoff position and fractional coordinates. Wave vectors and meshes refer to the primitive cell that was calculated, which isn't always the one printed. An atom's neighbours are those within 1.2 times the distance of its nearest, with each distance scaled by the two atoms' covalent radii, and any within the sum of those radii.

S1, an ordered state, has 28 atoms in the cell that was calculated.
Its relaxation, from the learned potential's structure, with the volume in Å³/atom, the pressure in GPa, the largest force in eV/Å and the energy in meV/atom above the last step's:
36.093 +0.83 0.225 +2.64
36.820 +0.49 0.226 +1.18
37.149 +0.01 0.021 0.00
Relaxed:
P-1; a 7.225, b 11.047, c 14.625, α 70.9, β 80.4, γ 70.9
Mg 2i 0.401 0.200 0.499
Mg 2i 0.799 0.400 0.499
Mg 1b 0.000 0.000 0.500
Mg 1a 0.000 0.000 0.000
Te 2i 0.386 0.227 0.000
I 2i 0.451 0.351 0.619
I 2i 0.150 0.449 0.379
I 2i 0.123 0.351 0.126
I 2i 0.525 0.547 0.126
I 2i 0.917 0.751 0.124
I 2i 0.299 0.948 0.127
I 2i 0.282 0.852 0.876
I 2i 0.949 0.848 0.380
I 2i 0.249 0.751 0.622
I 2i 0.350 0.047 0.380
Mg has 6 I at 2.88–2.94 Å; Te has 6 I at 2.77–3.24 Å.
By those neighbours, the Mg polyhedra share edges with one another and form isolated groups and sheets; the Te polyhedra share edges with one another and form isolated groups. All the bonds between cations and anions together form chains and sheets.

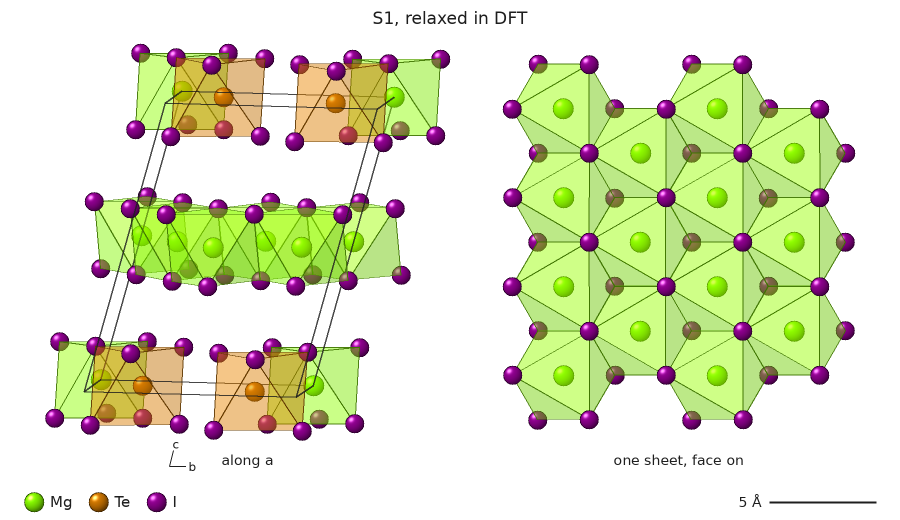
S1, relaxed in DFT, seen along a (left) and as one sheet, face on (right), with its conventional cell outlined. Polyhedra are drawn round Mg and Te.

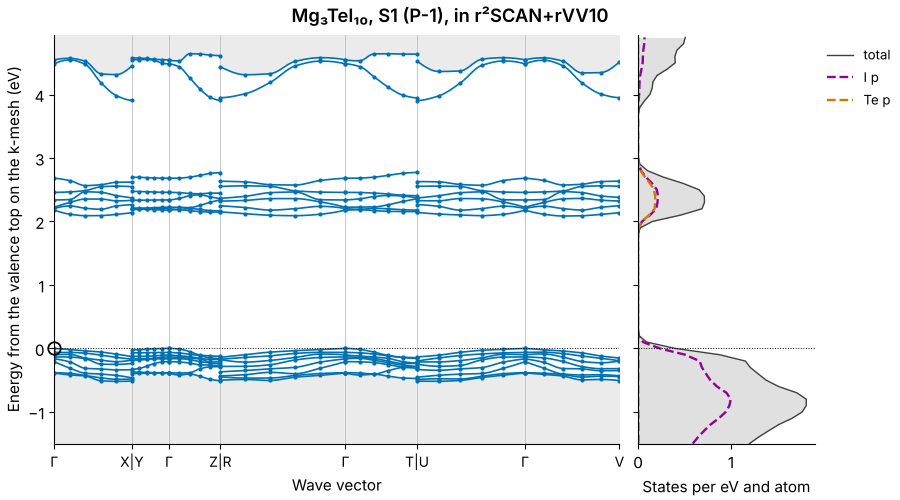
Bands and density of states of S1, in its cell of 28 atoms. The gap is 2.09 eV and indirect. The valence top lies at Γ with most weight on I p, and the conduction bottom between Γ and V with most on I p. Dots are calculated levels and lines join them in order of energy; only 16 bands round the valence top were kept, and any others lie in the grey areas. A ring marks the valence top.

S107, an ordered state, has 28 atoms in the cell that was calculated.
Relaxed:
P-1; a 7.211, b 11.088, c 14.550, α 102.1, β 99.6, γ 109.0
Mg 2i 0.899 0.292 0.752
Mg 2i 0.311 0.122 0.750
Mg 2i 0.701 0.900 0.748
Te 2i 0.097 0.688 0.750
I 2i 0.505 0.752 0.873
I 2i 0.515 0.247 0.628
I 2i 0.094 0.949 0.872
I 2i 0.908 0.051 0.628
I 2i 0.898 0.550 0.372
I 2i 0.282 0.340 0.876
I 2i 0.706 0.657 0.624
I 2i 0.307 0.852 0.626
I 2i 0.690 0.142 0.871
I 2i 0.096 0.453 0.125
Mg has 6 I at 2.79–3.14 Å; Te has 6 I at 2.87–3.07 Å.
By those neighbours, the Mg polyhedra share edges with one another and form chains; no two Te share an anion. All the bonds between cations and anions together form sheets.
Volume 37.15 Å³/atom. Energy +16.9 meV/atom above DFT's lowest, where the learned potential had +24.0 above its own lowest of these.
On the final k-mesh, 4×3×2, the largest force is 0.024 eV/Å.
The gap is 1.85 eV, and the smallest direct one 1.87 eV.
The valence top lies at Γ, and is 99% I p. Its inverse masses along x, y and z are -0.36, 0.38 and 0.23 per electron mass.
The conduction bottom lies at R, and is 48% I p, 45% Te p, 4% I s and 3% I d. Its inverse masses along x, y and z are -0.13, 0.49 and 0.49 per electron mass.
The relaxation and the bands in r²SCAN+rVV10 took 27 CPU core-hours.
In our DFT code, on that code's own k-mesh, r²SCAN without rVV10 gives a gap of 1.86 eV and the hybrid with 19.9% exact exchange 2.89 eV. That share is 1/ε∞, with ε∞ = 5.04 from r²SCAN's linear response for S2, since this one's own ε∞ wasn't calculated. Adding the shift gives 2.88 eV.
The r²SCAN and hybrid runs together took 5.31 CPU core-hours.

S11, an ordered state of polymorph S7, has 28 atoms in the cell that was calculated.
Its relaxation, from the learned potential's structure, with the volume in Å³/atom, the pressure in GPa, the largest force in eV/Å and the energy in meV/atom above the last step's:
36.406 +0.83 0.228 +2.64
37.139 +0.49 0.227 +1.26
37.443 +0.01 0.020 0.00
Relaxed:
P1; a 7.205, b 11.057, c 14.962, α 100.7, β 103.8, γ 109.0
Mg 0.061 0.623 0.840
Mg 0.662 0.824 0.841
Mg 0.264 0.024 0.843
Mg 0.461 0.424 0.841
Mg 0.082 0.824 0.338
Mg 0.863 0.224 0.842
Te 0.696 0.052 0.338
Te 0.468 0.596 0.338
I 0.411 0.870 0.960
I 0.312 0.575 0.720
I 0.621 0.470 0.463
I 0.913 0.777 0.723
I 0.231 0.674 0.460
I 0.853 0.874 0.464
I 0.430 0.071 0.460
I 0.933 0.975 0.216
I 0.514 0.977 0.723
I 0.025 0.278 0.463
I 0.136 0.372 0.213
I 0.733 0.576 0.216
I 0.810 0.671 0.960
I 0.313 0.773 0.211
I 0.539 0.176 0.213
I 0.012 0.072 0.963
I 0.613 0.272 0.962
I 0.712 0.376 0.721
I 0.114 0.176 0.723
I 0.211 0.472 0.960
Mg has 6 I at 2.89–2.94 Å; Te has 6 I at 2.77–3.24 Å.
By those neighbours, the Mg polyhedra share edges with one another and form isolated groups and sheets; the Te polyhedra share edges with one another and form isolated groups. All the bonds between cations and anions together form chains and sheets.

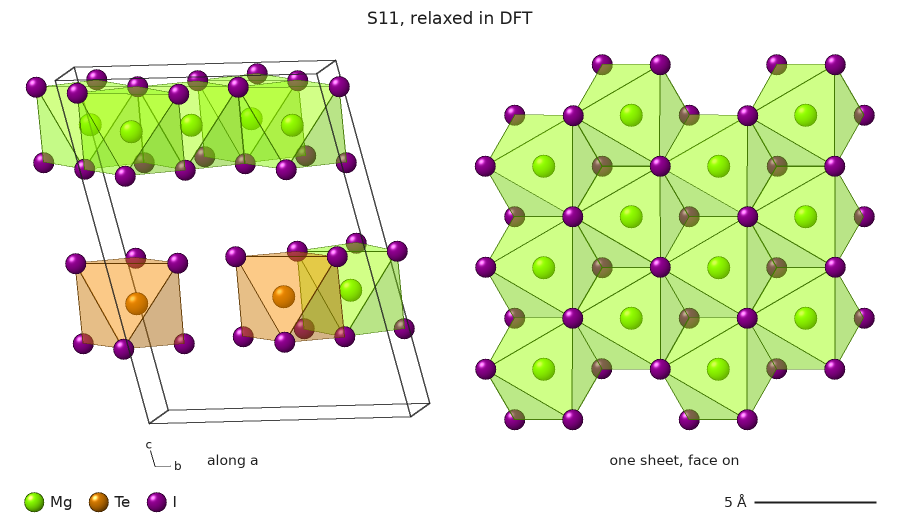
S11, relaxed in DFT, seen along a (left) and as one sheet, face on (right), with its conventional cell outlined. Polyhedra are drawn round Mg and Te.

Volume 37.44 Å³/atom. Energy +2.6 meV/atom above DFT's lowest, where the learned potential had +3.2 above its own lowest of these.
On the final k-mesh, 4×3×2, the largest force is 0.035 eV/Å.
The gap is 2.10 eV, and the smallest direct one 2.14 eV.
The valence top lies at Γ, and is 94% I p and 4% Te s. Its inverse masses along x, y and z are 0.67, 1.07 and 0.23 per electron mass.
The conduction bottom lies at 0.5 of the way from R to Γ, and is 47% I p, 44% Te p, 4% I d and 4% I s. Its inverse masses along x, y and z are -0.01, 0.69 and 0.25 per electron mass.
The relaxation and the bands in r²SCAN+rVV10 took 18.87 CPU core-hours.
In our DFT code, on that code's own k-mesh, r²SCAN without rVV10 gives a gap of 2.11 eV and the hybrid with 20.3% exact exchange 3.11 eV. That share is 1/ε∞, with ε∞ = 4.94 from r²SCAN's linear response for this state. Adding the shift gives 3.09 eV.
The r²SCAN and hybrid runs together took 3.07 CPU core-hours.
The bands nearest the valence top, in eV from it:
Γ: -0.15 -0.09 -0.07 0.00 2.21 2.23 2.25 2.33
X: -0.23 -0.20 -0.16 -0.09 2.12 2.26 2.35 2.38
Y: -0.15 -0.09 -0.06 -0.02 2.19 2.21 2.24 2.32
Z: -0.23 -0.17 -0.14 -0.13 2.16 2.18 2.37 2.38
R: -0.25 -0.19 -0.14 -0.08 2.13 2.29 2.32 2.38
T: -0.25 -0.22 -0.15 -0.13 2.15 2.17 2.35 2.38
U: -0.27 -0.21 -0.20 -0.12 2.15 2.27 2.36 2.40
V: -0.31 -0.21 -0.17 -0.11 2.14 2.29 2.33 2.40
0.5 of the way from Γ to X: -0.20 -0.17 -0.09 -0.04 2.10 2.18 2.37 2.49
0.5 of the way from Y to Γ: -0.15 -0.09 -0.06 -0.01 2.20 2.22 2.24 2.33
0.5 of the way from Γ to Z: -0.17 -0.15 -0.09 -0.08 2.17 2.22 2.28 2.41
0.5 of the way from R to Γ: -0.21 -0.18 -0.09 -0.04 2.10 2.17 2.38 2.50
0.5 of the way from Γ to T: -0.18 -0.16 -0.09 -0.09 2.17 2.21 2.27 2.42
0.5 of the way from U to Γ: -0.20 -0.18 -0.10 -0.05 2.11 2.17 2.38 2.50
0.5 of the way from Γ to V: -0.23 -0.18 -0.09 -0.05 2.11 2.17 2.38 2.50
The density of states per eV and atom, smeared by 0.1 eV, against the energy in eV from the valence top. An orbital's share counts only what lies in the atoms' spheres. Energies with no states are left out. Columns: total, Mg s, Te p, I p, I d.
-4.6: 0.02 0.00 0.00 0.00 0.00
-4.4: 0.29 0.00 0.06 0.08 0.00
-4.2: 0.57 0.00 0.11 0.15 0.00
-4.0: 0.89 0.00 0.18 0.24 0.00
-3.8: 0.63 0.01 0.09 0.19 0.00
-3.6: 0.54 0.03 0.01 0.19 0.00
-3.4: 0.66 0.03 0.00 0.23 0.00
-3.2: 0.93 0.03 0.00 0.34 0.00
-3.0: 0.64 0.00 0.00 0.25 0.00
-2.8: 0.33 0.00 0.00 0.14 0.00
-2.6: 0.24 0.00 0.00 0.10 0.00
-2.4: 0.63 0.00 0.00 0.27 0.00
-2.2: 0.90 0.00 0.00 0.40 0.00
-2.0: 1.04 0.00 0.01 0.47 0.00
-1.8: 1.10 0.00 0.01 0.51 0.00
-1.6: 1.17 0.00 0.01 0.57 0.00
-1.4: 1.28 0.00 0.01 0.64 0.00
-1.2: 1.63 0.00 0.01 0.84 0.00
-1.0: 1.78 0.00 0.01 0.95 0.00
-0.8: 1.75 0.00 0.00 0.96 0.00
-0.6: 1.50 0.00 0.00 0.84 0.00
-0.4: 1.26 0.00 0.00 0.72 0.00
-0.2: 1.19 0.00 0.00 0.69 0.00
0.0: 0.44 0.00 0.00 0.25 0.00
0.2: 0.01 0.00 0.00 0.01 0.00
2.0: 0.14 0.00 0.04 0.04 0.00
2.2: 0.66 0.00 0.17 0.19 0.01
2.4: 0.71 0.00 0.18 0.21 0.01
2.6: 0.51 0.00 0.14 0.16 0.01
2.8: 0.12 0.00 0.03 0.04 0.00
3.8: 0.04 0.01 0.00 0.00 0.00
4.0: 0.14 0.02 0.00 0.01 0.01
4.2: 0.14 0.02 0.00 0.01 0.01
4.4: 0.32 0.05 0.00 0.04 0.02
4.6: 0.32 0.05 0.00 0.04 0.02
4.8: 0.45 0.08 0.00 0.06 0.03
5.0: 0.50 0.08 0.00 0.07 0.03
5.2: 0.26 0.04 0.00 0.04 0.01
5.4: 0.03 0.00 0.00 0.00 0.00
5.6: 0.18 0.00 0.00 0.01 0.02
5.8: 0.48 0.00 0.00 0.02 0.04
6.0: 0.72 0.00 0.00 0.03 0.07

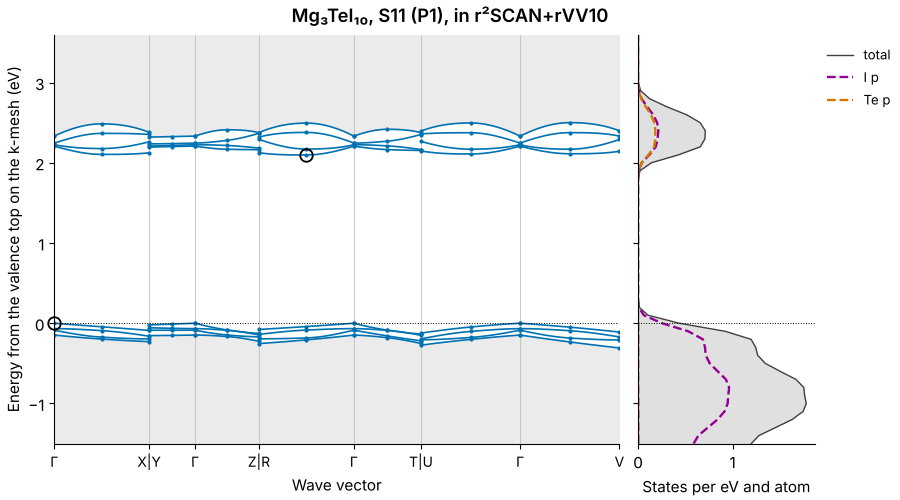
Bands and density of states of S11, in its cell of 28 atoms. The gap is 2.10 eV and indirect. The valence top lies at Γ with most weight on I p, and the conduction bottom between R and Γ with most on I p. Dots are calculated levels and lines join them in order of energy; only 8 bands round the valence top were kept, and any others lie in the grey areas. Rings mark the band edges.

S14, an ordered state, has 28 atoms in the cell that was calculated.
Relaxed:
P1; a 7.216, b 11.031, c 15.249, α 71.9, β 80.7, γ 70.9
Mg 0.400 0.205 0.488
Mg 0.801 0.405 0.489
Mg 0.201 0.605 0.489
Mg 0.001 0.005 0.489
Mg 0.332 0.995 0.012
Mg 0.601 0.805 0.489
Te 0.718 0.223 0.011
Te 0.945 0.768 0.011
I 0.450 0.359 0.604
I 0.152 0.451 0.373
I 0.454 0.352 0.130
I 0.551 0.651 0.374
I 0.858 0.544 0.130
I 0.251 0.749 0.129
I 0.633 0.947 0.133
I 0.613 0.843 0.894
I 0.950 0.851 0.374
I 0.051 0.149 0.129
I 0.415 0.241 0.894
I 0.805 0.445 0.890
I 0.050 0.159 0.603
I 0.207 0.642 0.890
I 0.033 0.044 0.890
I 0.852 0.559 0.604
I 0.252 0.759 0.604
I 0.751 0.252 0.373
I 0.350 0.051 0.374
I 0.650 0.960 0.604
Mg has 6 I at 2.88–2.94 Å; Te has 6 I at 2.76–3.24 Å.
By those neighbours, the Mg polyhedra share edges with one another and form isolated groups and sheets; the Te polyhedra share edges with one another and form isolated groups. All the bonds between cations and anions together form chains and sheets.
Volume 38.85 Å³/atom. Energy +12.5 meV/atom above DFT's lowest, where the learned potential had +11.9 above its own lowest of these.
On the final k-mesh, 4×3×2, the largest force is 0.032 eV/Å.
The gap is 2.12 eV, and the smallest direct one 2.16 eV.
The valence top lies at Γ, and is 93% I p and 4% Te s. Its inverse masses along x, y and z are 0.51, 0.82 and 0.04 per electron mass.
The conduction bottom lies at 0.5 of the way from Γ to V, and is 48% I p, 43% Te p, 3% I s and 3% I d. Its inverse masses along x, y and z are 0.10, 0.58 and 0.08 per electron mass.
The relaxation and the bands in r²SCAN+rVV10 took 138.47 CPU core-hours.
In our DFT code, on that code's own k-mesh, r²SCAN without rVV10 gives a gap of 2.13 eV and the hybrid with 19.9% exact exchange 3.10 eV. That share is 1/ε∞, with ε∞ = 5.04 from r²SCAN's linear response for S2, since this one's own ε∞ wasn't calculated. Adding the shift gives 3.10 eV.
The r²SCAN and hybrid runs together took 4.9 CPU core-hours.

S2, an ordered state, has 28 atoms in the cell that was calculated.
Its relaxation, from the learned potential's structure, with the volume in Å³/atom, the pressure in GPa, the largest force in eV/Å and the energy in meV/atom above the last step's:
35.999 +0.83 0.221 +2.62
36.723 +0.48 0.218 +1.14
37.032 +0.02 0.018 0.00
Relaxed:
P-1; a 7.222, b 11.041, c 14.383, α 105.8, β 90.4, γ 109.1
Mg 2i 0.800 0.101 0.000
Mg 2i 0.398 0.300 0.000
Mg 1c 0.000 0.500 0.000
Mg 1h 0.500 0.500 0.500
Te 2i 0.114 0.728 0.500
I 2i 0.704 0.250 0.879
I 2i 0.490 0.148 0.120
I 2i 0.612 0.046 0.375
I 2i 0.091 0.349 0.120
I 2i 0.209 0.251 0.376
I 2i 0.790 0.449 0.372
I 2i 0.408 0.650 0.376
I 2i 0.692 0.548 0.121
I 2i 0.015 0.853 0.375
I 2i 0.105 0.052 0.879
Mg has 6 I at 2.88–2.95 Å; Te has 6 I at 2.77–3.24 Å.
By those neighbours, the Mg polyhedra share edges with one another and form isolated groups and sheets; the Te polyhedra share edges with one another and form isolated groups. All the bonds between cations and anions together form chains and sheets.

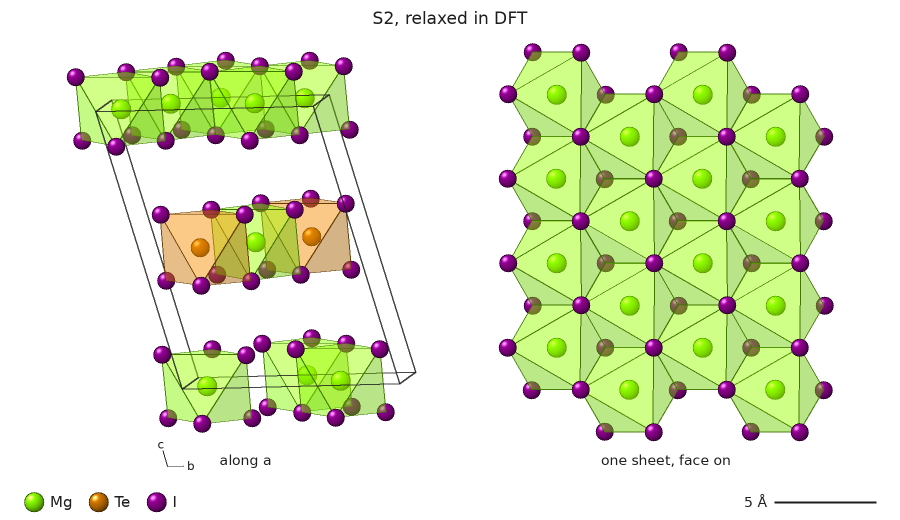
S2, relaxed in DFT, seen along a (left) and as one sheet, face on (right), with its conventional cell outlined. Polyhedra are drawn round Mg and Te.

Volume 37.03 Å³/atom. Energy +0.2 meV/atom above DFT's lowest, where the learned potential had +0.1 above its own lowest of these.
On the final k-mesh, 4×3×2, the largest force is 0.028 eV/Å.
The gap is 2.13 eV, and the smallest direct one 2.16 eV.
The valence top lies at Γ, and is 94% I p and 4% Te s. Its inverse masses along x, y and z are 0.50, 0.81 and 0.05 per electron mass.
The conduction bottom lies at 0.5 of the way from Γ to X, and is 48% I p, 43% Te p, 4% I s and 3% I d. Its inverse masses along x, y and z are 0.00, 0.60 and 0.27 per electron mass.
The relaxation and the bands in r²SCAN+rVV10 took 17.88 CPU core-hours.
In our DFT code, on that code's own k-mesh, r²SCAN without rVV10 gives a gap of 2.13 eV and the hybrid with 19.9% exact exchange 3.12 eV. That share is 1/ε∞, with ε∞ = 5.04 from r²SCAN's linear response for this state. Adding the shift gives 3.11 eV.
The r²SCAN and hybrid runs together took 2.66 CPU core-hours.
The bands nearest the valence top, in eV from it:
Γ: -0.10 -0.07 -0.06 0.00 2.20 2.22 2.25 2.36
X: -0.27 -0.18 -0.17 -0.10 2.16 2.27 2.33 2.39
Y: -0.13 -0.08 -0.08 -0.01 2.18 2.23 2.26 2.36
Z: -0.22 -0.20 -0.12 -0.10 2.16 2.25 2.38 2.40
R_2: -0.29 -0.18 -0.16 -0.10 2.15 2.30 2.33 2.39
T_2: -0.24 -0.21 -0.12 -0.12 2.17 2.21 2.37 2.39
U_2: -0.26 -0.20 -0.18 -0.10 2.16 2.29 2.34 2.39
V_2: -0.29 -0.20 -0.16 -0.10 2.15 2.32 2.34 2.40
0.5 of the way from Γ to X: -0.17 -0.15 -0.08 -0.04 2.13 2.21 2.37 2.47
0.5 of the way from Y to Γ: -0.13 -0.08 -0.07 0.00 2.19 2.23 2.25 2.36
0.5 of the way from Γ to Z: -0.17 -0.12 -0.07 -0.07 2.17 2.24 2.29 2.44
0.5 of the way from R_2 to Γ: -0.19 -0.17 -0.10 -0.04 2.13 2.19 2.38 2.48
0.5 of the way from Γ to T_2: -0.17 -0.13 -0.07 -0.07 2.17 2.23 2.28 2.42
0.5 of the way from U_2 to Γ: -0.18 -0.15 -0.08 -0.04 2.15 2.19 2.38 2.47
0.5 of the way from Γ to V_2: -0.20 -0.16 -0.09 -0.04 2.13 2.21 2.37 2.49
The density of states per eV and atom, smeared by 0.1 eV, against the energy in eV from the valence top. An orbital's share counts only what lies in the atoms' spheres. Energies with no states are left out. Columns: total, Mg s, Te p, I p, I d.
-4.6: 0.01 0.00 0.00 0.00 0.00
-4.4: 0.28 0.00 0.06 0.07 0.00
-4.2: 0.56 0.00 0.11 0.15 0.00
-4.0: 0.88 0.00 0.17 0.24 0.00
-3.8: 0.63 0.01 0.09 0.18 0.00
-3.6: 0.56 0.03 0.01 0.19 0.00
-3.4: 0.66 0.03 0.00 0.23 0.00
-3.2: 0.92 0.03 0.00 0.34 0.00
-3.0: 0.67 0.01 0.00 0.26 0.00
-2.8: 0.34 0.00 0.00 0.14 0.00
-2.6: 0.25 0.00 0.00 0.10 0.00
-2.4: 0.61 0.00 0.00 0.26 0.00
-2.2: 0.88 0.00 0.00 0.39 0.00
-2.0: 1.05 0.00 0.00 0.48 0.00
-1.8: 1.15 0.00 0.01 0.54 0.00
-1.6: 1.17 0.00 0.01 0.56 0.00
-1.4: 1.18 0.00 0.01 0.59 0.00
-1.2: 1.44 0.00 0.01 0.74 0.00
-1.0: 1.73 0.00 0.00 0.92 0.00
-0.8: 1.93 0.00 0.00 1.06 0.00
-0.6: 1.53 0.00 0.00 0.86 0.00
-0.4: 1.28 0.00 0.00 0.73 0.00
-0.2: 1.20 0.00 0.00 0.68 0.00
0.0: 0.49 0.00 0.00 0.28 0.00
0.2: 0.01 0.00 0.00 0.01 0.00
2.0: 0.11 0.00 0.03 0.03 0.00
2.2: 0.65 0.00 0.17 0.19 0.01
2.4: 0.75 0.00 0.19 0.23 0.01
2.6: 0.52 0.00 0.14 0.16 0.01
2.8: 0.11 0.00 0.03 0.03 0.00
3.8: 0.01 0.00 0.00 0.00 0.00
4.0: 0.11 0.02 0.00 0.01 0.01
4.2: 0.16 0.03 0.00 0.02 0.01
4.4: 0.29 0.05 0.00 0.03 0.02
4.6: 0.40 0.07 0.00 0.05 0.03
4.8: 0.42 0.07 0.00 0.06 0.03
5.0: 0.49 0.08 0.00 0.07 0.03
5.2: 0.27 0.04 0.00 0.04 0.01
5.4: 0.06 0.00 0.00 0.00 0.00
5.6: 0.20 0.00 0.00 0.01 0.02
5.8: 0.51 0.00 0.00 0.02 0.05
6.0: 0.57 0.00 0.00 0.03 0.05

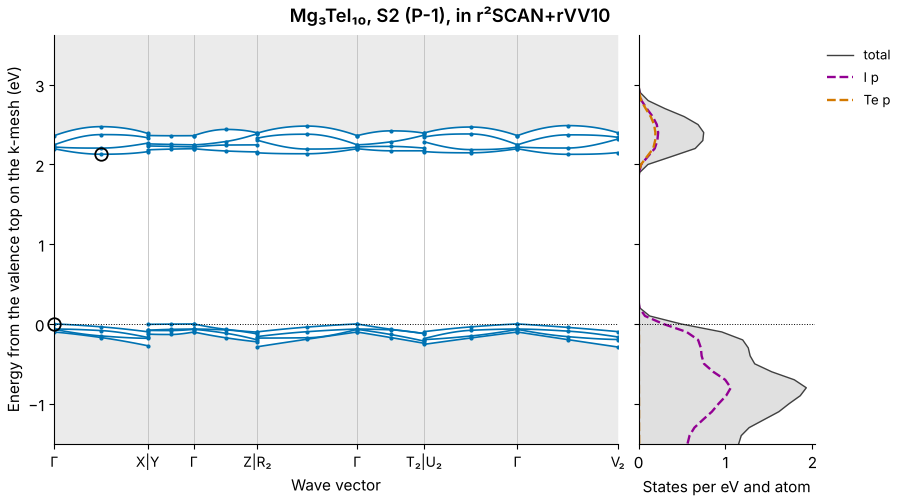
Bands and density of states of S2, in its cell of 28 atoms. The gap is 2.13 eV and indirect. The valence top lies at Γ with most weight on I p, and the conduction bottom between Γ and X with most on I p. Dots are calculated levels and lines join them in order of energy; only 8 bands round the valence top were kept, and any others lie in the grey areas. Rings mark the band edges.

S24, an ordered state, has 28 atoms in the cell that was calculated.
Relaxed:
C2; a 15.480, b 20.969, c 7.198, α 90.0, β 117.4, γ 90.0
Mg 2b 0.500 0.130 0.500
Mg 2a 0.500 0.823 0.000
Mg 2a 0.500 0.026 0.000
Mg 2b 0.500 0.929 0.500
Mg 2a 0.500 0.436 0.000
Mg 2b 0.500 0.734 0.500
Te 2b 0.500 0.535 0.500
Te 2a 0.500 0.237 0.000
I 4c 0.873 0.029 0.705
I 4c 0.123 0.934 0.801
I 4c 0.377 0.735 0.700
I 4c 0.625 0.229 0.789
I 4c 0.377 0.333 0.716
I 4c 0.622 0.633 0.790
I 4c 0.620 0.032 0.786
I 4c 0.621 0.931 0.288
I 4c 0.376 0.130 0.704
I 4c 0.623 0.833 0.794
Mg has 6 I at 2.81–3.07 Å; Te has 6 I at 2.87–3.09 Å.
By those neighbours, the Mg polyhedra share edges with one another and form isolated groups and chains; no two Te share an anion. All the bonds between cations and anions together form sheets.
Volume 37.04 Å³/atom. Energy +10.4 meV/atom above DFT's lowest, where the learned potential had +16.1 above its own lowest of these.
On the final k-mesh, 4×2×2, the largest force is 0.035 eV/Å.
The gap is 1.60 eV, and the smallest direct one 1.64 eV.
The valence top lies at Y, and is 99% I p. Its inverse masses along x, y and z are 0.17, 0.43 and 0.32 per electron mass.
The conduction bottom lies at M_2, and is 48% I p, 44% Te p, 3% I d and 3% I s. Its inverse masses along x, y and z are 0.39, 0.51 and 0.54 per electron mass.
The relaxation and the bands in r²SCAN+rVV10 took 16.98 CPU core-hours.
In our DFT code, on that code's own k-mesh, r²SCAN without rVV10 gives a gap of 1.65 eV and the hybrid with 19.9% exact exchange 2.71 eV. That share is 1/ε∞, with ε∞ = 5.04 from r²SCAN's linear response for S2, since this one's own ε∞ wasn't calculated. Adding the shift gives 2.66 eV.
The r²SCAN and hybrid runs together took 4.85 CPU core-hours.

S3, an ordered state, has 28 atoms in the cell that was calculated.
Its relaxation, from the learned potential's structure, with the volume in Å³/atom, the pressure in GPa, the largest force in eV/Å and the energy in meV/atom above the last step's:
36.006 +0.81 0.222 +2.49
36.731 +0.46 0.220 +1.17
36.978 +0.02 0.018 0.00
Relaxed:
P-1; a 7.224, b 11.042, c 14.337, α 93.2, β 104.3, γ 109.1
Mg 1e 0.500 0.500 0.000
Mg 2i 0.100 0.700 0.000
Mg 2i 0.699 0.900 0.999
Mg 1b 0.000 0.000 0.500
Te 2i 0.614 0.228 0.500
I 2i 0.359 0.674 0.878
I 2i 0.238 0.522 0.121
I 2i 0.065 0.572 0.374
I 2i 0.836 0.725 0.120
I 2i 0.662 0.776 0.376
I 2i 0.242 0.975 0.372
I 2i 0.862 0.175 0.376
I 2i 0.437 0.923 0.121
I 2i 0.469 0.379 0.374
I 2i 0.963 0.876 0.879
Mg has 6 I at 2.88–2.94 Å; Te has 6 I at 2.77–3.24 Å.
By those neighbours, the Mg polyhedra share edges with one another and form isolated groups and sheets; the Te polyhedra share edges with one another and form isolated groups. All the bonds between cations and anions together form chains and sheets.

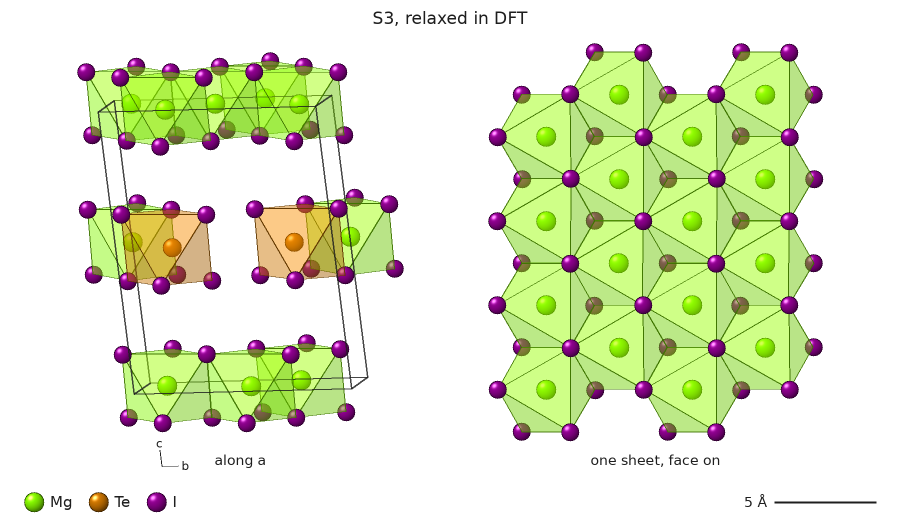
S3, relaxed in DFT, seen along a (left) and as one sheet, face on (right), with its conventional cell outlined. Polyhedra are drawn round Mg and Te.

Volume 36.98 Å³/atom. Energy +0.2 meV/atom above DFT's lowest, where the learned potential had +0.2 above its own lowest of these.
On the final k-mesh, 4×3×2, the largest force is 0.026 eV/Å.
The gap is 2.13 eV, and the smallest direct one 2.17 eV.
The valence top lies at Γ, and is 93% I p and 4% Te s. Its inverse masses along x, y and z are 0.54, 0.76 and 0.02 per electron mass.
The conduction bottom lies at 0.5 of the way from R to Γ, and is 48% I p, 43% Te p, 4% I s and 3% I d. Its inverse masses along x, y and z are 0.14, 0.56 and 0.20 per electron mass.
The relaxation and the bands in r²SCAN+rVV10 took 973 s on 60 CPU cores (Intel(R) Xeon(R) Processor).
In our DFT code, on that code's own k-mesh, r²SCAN without rVV10 gives a gap of 2.14 eV and the hybrid with 19.9% exact exchange 3.12 eV. That share is 1/ε∞, with ε∞ = 5.04 from r²SCAN's linear response for S2, since this one's own ε∞ wasn't calculated. Adding the shift gives 3.11 eV.
The bands nearest the valence top, in eV from it:
Γ: -0.36 -0.36 -0.18 -0.12 -0.09 -0.07 -0.05 0.00 2.21 2.24 2.27 2.37 2.46 2.72 4.50 4.58
X: -0.37 -0.35 -0.33 -0.14 -0.14 -0.07 -0.06 0.00 2.19 2.22 2.24 2.36 2.47 2.72 4.52 4.59
Y: -0.54 -0.27 -0.26 -0.25 -0.22 -0.19 -0.11 -0.07 2.19 2.24 2.38 2.40 2.43 2.73 3.97 4.63
Z: -0.47 -0.46 -0.41 -0.28 -0.25 -0.18 -0.17 -0.09 2.15 2.31 2.33 2.39 2.58 2.64 3.95 4.50
R: -0.47 -0.41 -0.40 -0.31 -0.26 -0.17 -0.17 -0.10 2.16 2.32 2.34 2.40 2.58 2.63 3.95 4.49
T: -0.49 -0.44 -0.42 -0.29 -0.26 -0.18 -0.17 -0.09 2.15 2.29 2.35 2.40 2.57 2.64 3.98 4.54
U: -0.45 -0.42 -0.41 -0.32 -0.29 -0.18 -0.16 -0.10 2.17 2.30 2.35 2.40 2.57 2.64 3.98 4.52
V: -0.41 -0.28 -0.27 -0.26 -0.24 -0.22 -0.12 -0.12 2.16 2.22 2.38 2.41 2.47 2.74 3.95 4.58
0.5 of the way from Γ to X: -0.36 -0.36 -0.21 -0.14 -0.13 -0.07 -0.06 0.00 2.20 2.23 2.26 2.36 2.47 2.72 4.52 4.59
0.5 of the way from Y to Γ: -0.40 -0.33 -0.22 -0.21 -0.16 -0.09 -0.07 -0.04 2.19 2.25 2.31 2.42 2.45 2.71 4.22 4.63
0.5 of the way from Γ to Z: -0.45 -0.38 -0.35 -0.30 -0.18 -0.15 -0.07 -0.04 2.15 2.21 2.38 2.49 2.53 2.59 4.37 4.47
0.5 of the way from R to Γ: -0.45 -0.40 -0.35 -0.29 -0.17 -0.16 -0.08 -0.04 2.13 2.21 2.39 2.49 2.53 2.58 4.37 4.43
0.5 of the way from Γ to T: -0.44 -0.40 -0.35 -0.28 -0.18 -0.15 -0.07 -0.04 2.15 2.20 2.38 2.49 2.54 2.58 4.36 4.46
0.5 of the way from U to Γ: -0.45 -0.39 -0.38 -0.28 -0.18 -0.15 -0.09 -0.04 2.15 2.21 2.38 2.48 2.54 2.59 4.35 4.47
0.5 of the way from Γ to V: -0.40 -0.34 -0.22 -0.20 -0.16 -0.14 -0.07 -0.05 2.17 2.25 2.30 2.43 2.45 2.71 4.22 4.66
The density of states per eV and atom, smeared by 0.1 eV, against the energy in eV from the valence top. An orbital's share counts only what lies in the atoms' spheres. Energies with no states are left out. Columns: total, Mg s, Mg p, Te p, I p, I d.
-4.6: 0.01 0.00 0.00 0.00 0.00 0.00
-4.4: 0.27 0.00 0.00 0.05 0.07 0.00
-4.2: 0.55 0.00 0.00 0.11 0.15 0.00
-4.0: 0.88 0.00 0.00 0.17 0.24 0.00
-3.8: 0.64 0.01 0.00 0.09 0.19 0.00
-3.6: 0.56 0.03 0.00 0.01 0.19 0.00
-3.4: 0.66 0.03 0.00 0.00 0.23 0.00
-3.2: 0.91 0.03 0.01 0.00 0.34 0.00
-3.0: 0.68 0.01 0.01 0.00 0.27 0.00
-2.8: 0.35 0.00 0.01 0.00 0.14 0.00
-2.6: 0.25 0.00 0.00 0.00 0.10 0.00
-2.4: 0.60 0.00 0.01 0.00 0.26 0.00
-2.2: 0.88 0.00 0.01 0.00 0.39 0.00
-2.0: 1.07 0.00 0.01 0.01 0.49 0.00
-1.8: 1.12 0.00 0.01 0.01 0.52 0.00
-1.6: 1.19 0.00 0.01 0.01 0.58 0.00
-1.4: 1.15 0.00 0.01 0.01 0.57 0.00
-1.2: 1.48 0.00 0.01 0.01 0.76 0.00
-1.0: 1.70 0.00 0.01 0.00 0.90 0.00
-0.8: 1.91 0.00 0.00 0.00 1.05 0.00
-0.6: 1.56 0.00 0.00 0.00 0.88 0.00
-0.4: 1.28 0.00 0.00 0.00 0.72 0.00
-0.2: 1.21 0.00 0.00 0.00 0.69 0.00
0.0: 0.52 0.00 0.00 0.00 0.30 0.00
0.2: 0.02 0.00 0.00 0.00 0.01 0.00
2.0: 0.10 0.00 0.00 0.03 0.03 0.00
2.2: 0.64 0.00 0.00 0.17 0.18 0.01
2.4: 0.75 0.00 0.00 0.19 0.23 0.01
2.6: 0.53 0.00 0.00 0.14 0.16 0.01
2.8: 0.12 0.00 0.00 0.03 0.04 0.00
3.8: 0.01 0.00 0.00 0.00 0.00 0.00
4.0: 0.11 0.02 0.00 0.00 0.01 0.01
4.2: 0.16 0.03 0.00 0.00 0.02 0.01
4.4: 0.29 0.05 0.00 0.00 0.03 0.02
4.6: 0.41 0.07 0.00 0.00 0.05 0.03
4.8: 0.40 0.07 0.00 0.00 0.05 0.02
5.0: 0.50 0.08 0.00 0.00 0.07 0.03
5.2: 0.27 0.04 0.00 0.00 0.04 0.01
5.4: 0.06 0.00 0.00 0.00 0.00 0.00
5.6: 0.19 0.00 0.01 0.00 0.01 0.02
5.8: 0.52 0.00 0.01 0.00 0.02 0.05
6.0: 0.55 0.00 0.01 0.00 0.02 0.05
6.2: 0.69 0.00 0.02 0.00 0.03 0.07
6.4: 0.94 0.00 0.03 0.00 0.05 0.10
6.6: 1.02 0.00 0.03 0.00 0.06 0.11
6.8: 0.98 0.00 0.04 0.00 0.06 0.11
7.0: 1.07 0.00 0.05 0.00 0.06 0.12
7.2: 1.21 0.00 0.05 0.00 0.08 0.14

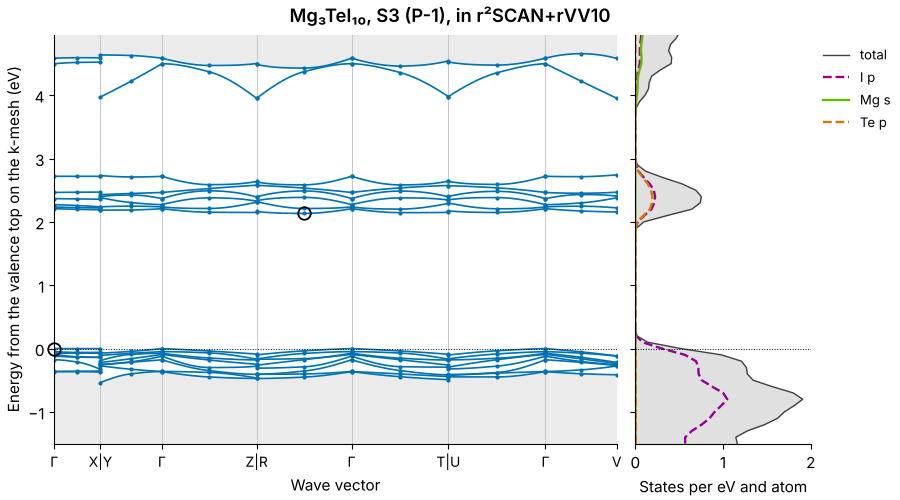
Bands and density of states of S3, in its cell of 28 atoms. The gap is 2.13 eV and indirect. The valence top lies at Γ with most weight on I p, and the conduction bottom between R and Γ with most on I p. Dots are calculated levels and lines join them in order of energy; only 16 bands round the valence top were kept, and any others lie in the grey areas. Rings mark the band edges.

S4, an ordered state, has 28 atoms in the cell that was calculated.
Its relaxation, from the learned potential's structure, with the volume in Å³/atom, the pressure in GPa, the largest force in eV/Å and the energy in meV/atom above the last step's:
36.074 +0.83 0.225 +2.57
36.800 +0.48 0.223 +1.16
37.100 +0.02 0.020 0.00
Relaxed:
P1; a 7.222, b 11.045, c 14.408, α 106.0, β 90.0, γ 109.1
Mg 0.009 0.643 0.505
Mg 0.609 0.844 0.505
Mg 0.210 0.043 0.506
Mg 0.410 0.443 0.506
Mg 0.046 0.043 0.005
Mg 0.809 0.244 0.506
Te 0.659 0.271 0.005
Te 0.432 0.816 0.005
I 0.300 0.891 0.625
I 0.918 0.794 0.384
I 0.614 0.497 0.131
I 0.519 0.997 0.386
I 0.213 0.692 0.132
I 0.806 0.895 0.129
I 0.388 0.095 0.133
I 0.085 0.794 0.882
I 0.118 0.195 0.385
I 0.004 0.292 0.129
I 0.284 0.193 0.882
I 0.881 0.397 0.881
I 0.100 0.492 0.626
I 0.477 0.589 0.880
I 0.702 0.992 0.878
I 0.901 0.091 0.626
I 0.499 0.293 0.627
I 0.318 0.594 0.384
I 0.718 0.394 0.386
I 0.701 0.692 0.625
Mg has 6 I at 2.88–2.94 Å; Te has 6 I at 2.77–3.24 Å.
By those neighbours, the Mg polyhedra share edges with one another and form isolated groups and sheets; the Te polyhedra share edges with one another and form isolated groups. All the bonds between cations and anions together form chains and sheets.

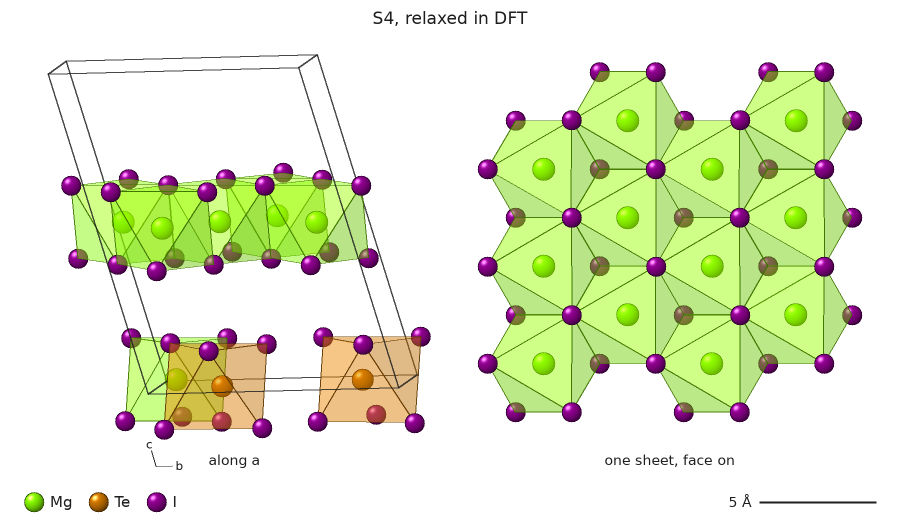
S4, relaxed in DFT, seen along a (left) and as one sheet, face on (right), with its conventional cell outlined. Polyhedra are drawn round Mg and Te.

Volume 37.10 Å³/atom. Energy +0.4 meV/atom above DFT's lowest, where the learned potential had +0.7 above its own lowest of these.
On the final k-mesh, 4×3×2, the largest force is 0.033 eV/Å.
The gap is 2.12 eV, and the smallest direct one 2.15 eV.
The valence top lies at Y, and is 94% I p and 4% Te s. Its inverse masses along x, y and z are 0.70, 0.70 and 0.06 per electron mass.
The conduction bottom lies at 0.5 of the way from U_2 to Γ, and is 48% I p, 43% Te p, 3% I s and 3% I d. Its inverse masses along x, y and z are -0.05, 0.55 and 0.02 per electron mass.
The relaxation and the bands in r²SCAN+rVV10 took 15.9 CPU core-hours.
In our DFT code, on that code's own k-mesh, r²SCAN without rVV10 gives a gap of 2.13 eV and the hybrid with 20.0% exact exchange 3.11 eV. That share is 1/ε∞, with ε∞ = 5.01 from r²SCAN's linear response for this state. Adding the shift gives 3.10 eV.
The r²SCAN and hybrid runs together took 6.73 CPU core-hours.
The bands nearest the valence top, in eV from it:
Γ: -0.12 -0.08 -0.06 -0.01 2.20 2.21 2.23 2.35
X: -0.24 -0.20 -0.18 -0.12 2.16 2.28 2.35 2.39
Y: -0.14 -0.09 -0.07 0.00 2.20 2.21 2.24 2.34
Z: -0.21 -0.21 -0.15 -0.09 2.17 2.19 2.36 2.37
R_2: -0.28 -0.20 -0.16 -0.11 2.15 2.28 2.32 2.39
T_2: -0.23 -0.20 -0.15 -0.10 2.17 2.18 2.37 2.38
U_2: -0.26 -0.19 -0.16 -0.10 2.15 2.28 2.35 2.38
V_2: -0.28 -0.17 -0.16 -0.10 2.14 2.29 2.32 2.38
0.5 of the way from Γ to X: -0.19 -0.16 -0.08 -0.04 2.12 2.19 2.38 2.49
0.5 of the way from Y to Γ: -0.15 -0.09 -0.07 0.00 2.20 2.21 2.23 2.35
0.5 of the way from Γ to Z: -0.17 -0.13 -0.09 -0.07 2.17 2.21 2.27 2.42
0.5 of the way from R_2 to Γ: -0.21 -0.17 -0.09 -0.05 2.13 2.19 2.38 2.49
0.5 of the way from Γ to T_2: -0.16 -0.14 -0.09 -0.07 2.18 2.21 2.27 2.42
0.5 of the way from U_2 to Γ: -0.18 -0.17 -0.08 -0.04 2.12 2.20 2.37 2.48
0.5 of the way from Γ to V_2: -0.21 -0.18 -0.09 -0.04 2.12 2.19 2.38 2.48
The density of states per eV and atom, smeared by 0.1 eV, against the energy in eV from the valence top. An orbital's share counts only what lies in the atoms' spheres. Energies with no states are left out. Columns: total, Mg s, Te p, I p, I d.
-4.6: 0.02 0.00 0.00 0.00 0.00
-4.4: 0.30 0.00 0.06 0.08 0.00
-4.2: 0.57 0.00 0.11 0.15 0.00
-4.0: 0.88 0.00 0.17 0.24 0.00
-3.8: 0.62 0.01 0.09 0.18 0.00
-3.6: 0.56 0.03 0.01 0.19 0.00
-3.4: 0.69 0.03 0.00 0.24 0.00
-3.2: 0.89 0.03 0.00 0.33 0.00
-3.0: 0.66 0.01 0.00 0.26 0.00
-2.8: 0.34 0.00 0.00 0.14 0.00
-2.6: 0.25 0.00 0.00 0.11 0.00
-2.4: 0.62 0.00 0.00 0.27 0.00
-2.2: 0.90 0.00 0.00 0.40 0.00
-2.0: 1.02 0.00 0.01 0.46 0.00
-1.8: 1.13 0.00 0.01 0.53 0.00
-1.6: 1.16 0.00 0.01 0.56 0.00
-1.4: 1.25 0.00 0.01 0.62 0.00
-1.2: 1.54 0.00 0.01 0.79 0.00
-1.0: 1.73 0.00 0.00 0.92 0.00
-0.8: 1.84 0.00 0.00 1.01 0.00
-0.6: 1.52 0.00 0.00 0.85 0.00
-0.4: 1.28 0.00 0.00 0.72 0.00
-0.2: 1.18 0.00 0.00 0.68 0.00
0.0: 0.47 0.00 0.00 0.27 0.00
0.2: 0.01 0.00 0.00 0.01 0.00
2.0: 0.12 0.00 0.03 0.03 0.00
2.2: 0.67 0.00 0.17 0.19 0.01
2.4: 0.73 0.00 0.19 0.22 0.01
2.6: 0.51 0.00 0.14 0.16 0.01
2.8: 0.11 0.00 0.03 0.04 0.00
3.8: 0.03 0.00 0.00 0.00 0.00
4.0: 0.13 0.02 0.00 0.01 0.01
4.2: 0.15 0.02 0.00 0.01 0.01
4.4: 0.29 0.05 0.00 0.03 0.02
4.6: 0.35 0.06 0.00 0.05 0.02
4.8: 0.51 0.09 0.00 0.07 0.03
5.0: 0.47 0.08 0.00 0.07 0.03
5.2: 0.24 0.04 0.00 0.03 0.01
5.4: 0.02 0.00 0.00 0.00 0.00
5.6: 0.16 0.00 0.00 0.01 0.01
5.8: 0.45 0.00 0.00 0.02 0.04
6.0: 0.72 0.00 0.00 0.03 0.07

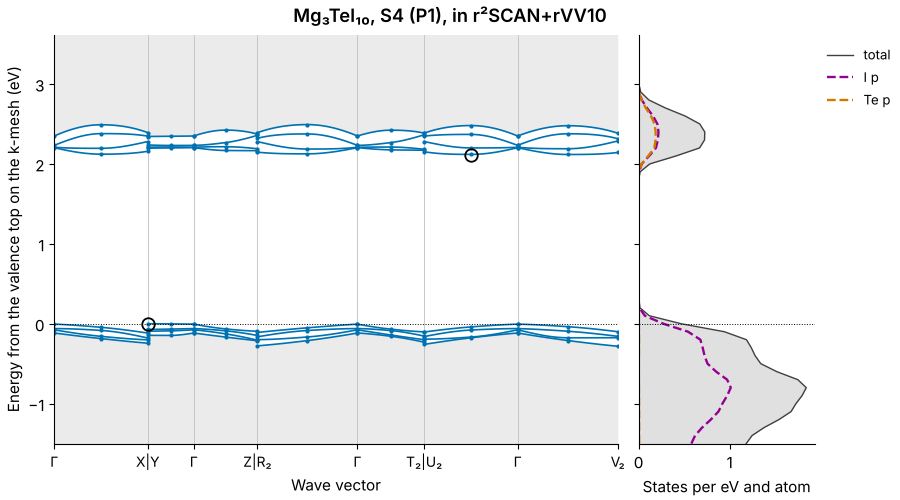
Bands and density of states of S4, in its cell of 28 atoms. The gap is 2.12 eV and indirect. The valence top lies at Y with most weight on I p, and the conduction bottom between U₂ and Γ with most on I p. Dots are calculated levels and lines join them in order of energy; only 8 bands round the valence top were kept, and any others lie in the grey areas. Rings mark the band edges.

S5, an ordered state, has 28 atoms in the cell that was calculated.
Its relaxation, from the learned potential's structure, with the volume in Å³/atom, the pressure in GPa, the largest force in eV/Å and the energy in meV/atom above the last step's:
36.080 +0.83 0.232 +2.61
36.806 +0.49 0.230 +1.18
37.115 +0.01 0.021 0.00
Relaxed:
P1; a 7.223, b 11.044, c 13.994, α 96.5, β 94.9, γ 109.1
Mg 0.783 0.400 0.838
Mg 0.185 0.200 0.839
Mg 0.584 0.000 0.839
Mg 0.383 0.600 0.839
Mg 0.250 0.501 0.340
Mg 0.983 0.799 0.839
Te 0.636 0.273 0.340
Te 0.863 0.729 0.340
I 0.550 0.225 0.958
I 0.417 0.376 0.718
I 0.825 0.929 0.465
I 0.820 0.174 0.718
I 0.218 0.725 0.463
I 0.601 0.526 0.467
I 0.018 0.326 0.463
I 0.283 0.278 0.216
I 0.220 0.976 0.718
I 0.422 0.122 0.465
I 0.076 0.879 0.214
I 0.482 0.675 0.216
I 0.148 0.423 0.959
I 0.899 0.476 0.212
I 0.673 0.073 0.214
I 0.950 0.023 0.960
I 0.349 0.824 0.960
I 0.018 0.576 0.719
I 0.617 0.776 0.719
I 0.748 0.623 0.959
Mg has 6 I at 2.89–2.94 Å; Te has 6 I at 2.77–3.24 Å.
By those neighbours, the Mg polyhedra share edges with one another and form isolated groups and sheets; the Te polyhedra share edges with one another and form isolated groups. All the bonds between cations and anions together form chains and sheets.

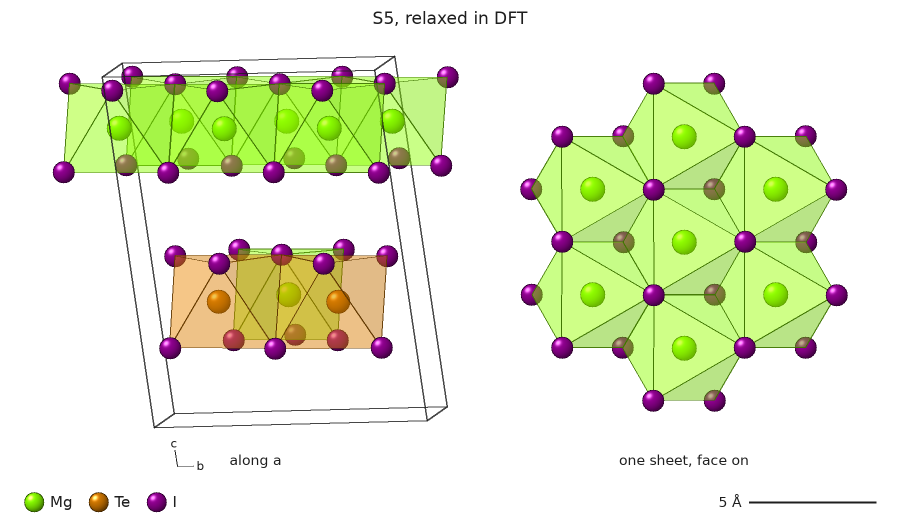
S5, relaxed in DFT, seen along a (left) and as one sheet, face on (right), with its conventional cell outlined. Polyhedra are drawn round Mg and Te.

Volume 37.11 Å³/atom. Energy +0.3 meV/atom above DFT's lowest, where the learned potential had +0.7 above its own lowest of these.
On the final k-mesh, 4×3×2, the largest force is 0.035 eV/Å.
The gap is 2.12 eV, and the smallest direct one 2.15 eV.
The valence top lies at Γ, and is 94% I p and 4% Te s. Its inverse masses along x, y and z are 0.57, 0.77 and 0.01 per electron mass.
The conduction bottom lies at 0.5 of the way from Γ to X, and is 48% I p, 43% Te p, 4% I d and 3% I s. Its inverse masses along x, y and z are 0.14, 0.52 and 0.07 per electron mass.
The relaxation and the bands in r²SCAN+rVV10 took 13.43 CPU core-hours.
In our DFT code, on that code's own k-mesh, r²SCAN without rVV10 gives a gap of 2.13 eV and the hybrid with 20.0% exact exchange 3.12 eV. That share is 1/ε∞, with ε∞ = 5.00 from r²SCAN's linear response for this state. Adding the shift gives 3.11 eV.
The r²SCAN and hybrid runs together took 6.81 CPU core-hours.
The bands nearest the valence top, in eV from it:
Γ: -0.11 -0.08 -0.06 0.00 2.20 2.21 2.22 2.35
X: -0.24 -0.18 -0.15 -0.11 2.16 2.31 2.33 2.39
Y: -0.15 -0.10 -0.06 0.00 2.21 2.22 2.25 2.35
Z: -0.19 -0.17 -0.12 -0.10 2.16 2.20 2.36 2.37
R: -0.26 -0.19 -0.18 -0.12 2.14 2.30 2.32 2.39
T: -0.25 -0.22 -0.17 -0.11 2.19 2.19 2.37 2.39
U: -0.26 -0.18 -0.15 -0.11 2.17 2.27 2.35 2.39
V: -0.28 -0.18 -0.18 -0.11 2.15 2.27 2.34 2.39
0.5 of the way from Γ to X: -0.18 -0.16 -0.08 -0.03 2.12 2.19 2.38 2.49
0.5 of the way from Y to Γ: -0.15 -0.09 -0.06 0.00 2.20 2.21 2.23 2.35
0.5 of the way from Γ to Z: -0.16 -0.11 -0.08 -0.06 2.17 2.22 2.26 2.43
0.5 of the way from R to Γ: -0.21 -0.16 -0.09 -0.04 2.12 2.19 2.37 2.49
0.5 of the way from Γ to T: -0.17 -0.16 -0.09 -0.08 2.18 2.21 2.27 2.42
0.5 of the way from U to Γ: -0.18 -0.17 -0.08 -0.04 2.12 2.20 2.38 2.48
0.5 of the way from Γ to V: -0.21 -0.16 -0.09 -0.04 2.13 2.19 2.37 2.49
The density of states per eV and atom, smeared by 0.1 eV, against the energy in eV from the valence top. An orbital's share counts only what lies in the atoms' spheres. Energies with no states are left out. Columns: total, Mg s, Te p, I p, I d.
-4.6: 0.02 0.00 0.00 0.00 0.00
-4.4: 0.29 0.00 0.06 0.08 0.00
-4.2: 0.56 0.00 0.11 0.15 0.00
-4.0: 0.89 0.00 0.18 0.24 0.00
-3.8: 0.62 0.01 0.09 0.18 0.00
-3.6: 0.55 0.03 0.01 0.19 0.00
-3.4: 0.65 0.03 0.00 0.23 0.00
-3.2: 0.93 0.03 0.00 0.34 0.00
-3.0: 0.66 0.01 0.00 0.26 0.00
-2.8: 0.34 0.00 0.00 0.14 0.00
-2.6: 0.25 0.00 0.00 0.11 0.00
-2.4: 0.63 0.00 0.00 0.27 0.00
-2.2: 0.87 0.00 0.00 0.38 0.00
-2.0: 1.06 0.00 0.01 0.48 0.00
-1.8: 1.11 0.00 0.01 0.52 0.00
-1.6: 1.15 0.00 0.01 0.55 0.00
-1.4: 1.28 0.00 0.01 0.64 0.00
-1.2: 1.51 0.00 0.01 0.78 0.00
-1.0: 1.77 0.00 0.00 0.94 0.00
-0.8: 1.82 0.00 0.00 1.00 0.00
-0.6: 1.52 0.00 0.00 0.85 0.00
-0.4: 1.29 0.00 0.00 0.73 0.00
-0.2: 1.18 0.00 0.00 0.68 0.00
0.0: 0.47 0.00 0.00 0.27 0.00
0.2: 0.01 0.00 0.00 0.01 0.00
2.0: 0.12 0.00 0.03 0.03 0.00
2.2: 0.67 0.00 0.17 0.19 0.01
2.4: 0.73 0.00 0.19 0.22 0.01
2.6: 0.51 0.00 0.14 0.16 0.01
2.8: 0.11 0.00 0.03 0.04 0.00
3.8: 0.03 0.00 0.00 0.00 0.00
4.0: 0.13 0.02 0.00 0.01 0.01
4.2: 0.15 0.03 0.00 0.01 0.01
4.4: 0.29 0.05 0.00 0.03 0.02
4.6: 0.36 0.06 0.00 0.05 0.02
4.8: 0.44 0.07 0.00 0.06 0.03
5.0: 0.50 0.08 0.00 0.07 0.03
5.2: 0.26 0.04 0.00 0.04 0.01
5.4: 0.04 0.00 0.00 0.00 0.00
5.6: 0.21 0.00 0.00 0.01 0.02
5.8: 0.46 0.00 0.00 0.02 0.04
6.0: 0.61 0.00 0.00 0.03 0.06

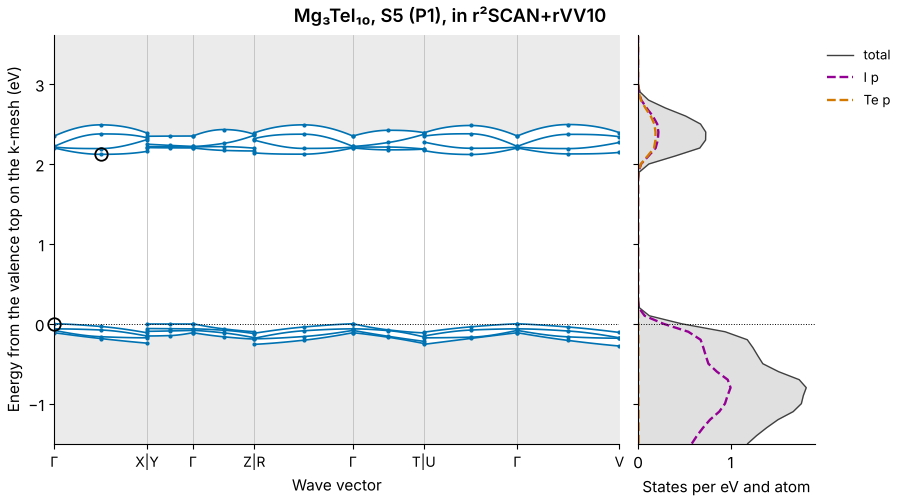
Bands and density of states of S5, in its cell of 28 atoms. The gap is 2.12 eV and indirect. The valence top lies at Γ with most weight on I p, and the conduction bottom between Γ and X with most on I p. Dots are calculated levels and lines join them in order of energy; only 8 bands round the valence top were kept, and any others lie in the grey areas. Rings mark the band edges.

S6, an ordered state, has 28 atoms in the cell that was calculated.
Its relaxation, from the learned potential's structure, with the volume in Å³/atom, the pressure in GPa, the largest force in eV/Å and the energy in meV/atom above the last step's:
35.993 +0.81 0.225 +2.62
36.718 +0.48 0.226 +1.14
37.098 +0.01 0.013 0.00
Relaxed:
P-1; a 7.210, b 10.833, c 14.322, α 111.8, β 90.1, γ 90.1
Mg 2i 0.749 0.051 0.950
Mg 2i 0.248 0.149 0.850
Mg 2i 0.251 0.750 0.251
Te 2i 0.250 0.364 0.637
I 2i 0.579 0.003 0.754
I 2i 0.416 0.194 0.046
I 2i 0.592 0.397 0.350
I 2i 0.916 0.293 0.946
I 2i 0.086 0.503 0.249
I 2i 0.075 0.099 0.654
I 2i 0.585 0.201 0.553
I 2i 0.089 0.301 0.449
I 2i 0.079 0.904 0.853
I 2i 0.424 0.394 0.851
Mg has 6 I at 2.90–2.97 Å; Te has 6 I at 2.77–3.23 Å.
By those neighbours, the Mg polyhedra share edges with one another and form chains; no two Te share an anion. All the bonds between cations and anions together form chains.

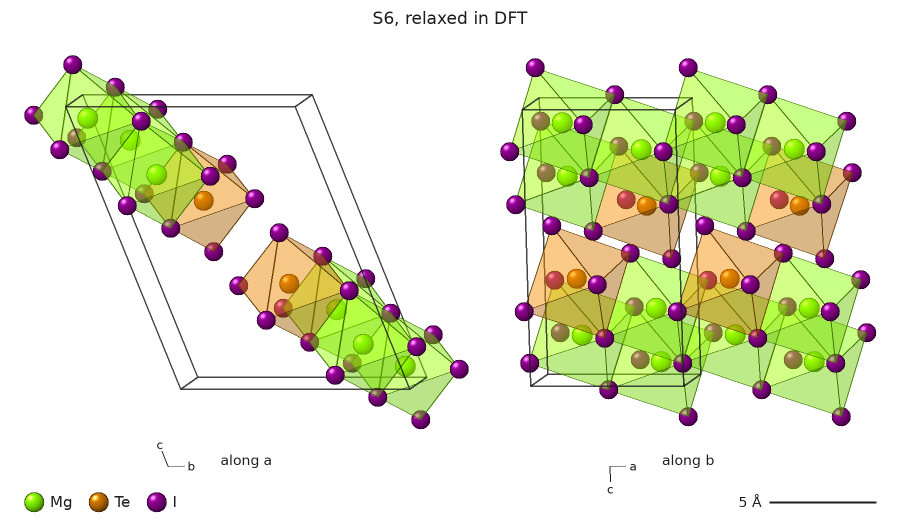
S6, relaxed in DFT, seen along a (left) and along b (right), with its conventional cell outlined. Polyhedra are drawn round Mg and Te.

Volume 37.10 Å³/atom. Energy 0.0 meV/atom above DFT's lowest, where the learned potential had +1.1 above its own lowest of these.
On the final k-mesh, 3×3×2, the largest force is 0.020 eV/Å.
The gap is 2.20 eV, and direct.
The valence top lies at Z, and is 99% I p. Its inverse masses along x, y and z are 0.04, 0.28 and 0.19 per electron mass.
The conduction bottom lies at Z, and is 48% I p, 45% Te p and 3% I s. Its inverse masses along x, y and z are 0.15, 0.09 and 0.03 per electron mass.
The relaxation and the bands in r²SCAN+rVV10 took 1317 s on 60 CPU cores (Intel(R) Xeon(R) Processor).
In our DFT code, on that code's own k-mesh, r²SCAN without rVV10 gives a gap of 2.21 eV and the hybrid with 20.0% exact exchange 3.23 eV. That share is 1/ε∞, with ε∞ = 5.01 from r²SCAN's linear response for this state. Adding the shift gives 3.21 eV.
The bands nearest the valence top, in eV from it:
Γ: -0.39 -0.22 -0.22 -0.14 -0.12 -0.07 -0.04 -0.02 2.22 2.25 2.33 2.46 2.57 2.59 4.46 4.64
X: -0.45 -0.41 -0.34 -0.27 -0.20 -0.17 -0.08 -0.01 2.22 2.35 2.43 2.47 2.47 2.57 4.20 4.47
Y: -0.42 -0.30 -0.19 -0.16 -0.10 -0.08 -0.07 -0.04 2.22 2.24 2.29 2.52 2.57 2.62 4.38 4.85
Z: -0.35 -0.30 -0.24 -0.21 -0.17 -0.08 -0.07 0.00 2.21 2.24 2.40 2.52 2.55 2.56 4.37 4.41
R_2: -0.44 -0.44 -0.35 -0.31 -0.27 -0.23 -0.22 -0.12 2.23 2.36 2.44 2.49 2.51 2.61 4.17 4.45
T_2: -0.30 -0.24 -0.23 -0.16 -0.14 -0.12 -0.06 0.00 2.20 2.25 2.40 2.44 2.53 2.65 4.23 4.59
U_2: -0.45 -0.43 -0.32 -0.31 -0.25 -0.25 -0.23 -0.12 2.29 2.30 2.38 2.43 2.61 2.62 4.30 4.34
V_2: -0.43 -0.36 -0.33 -0.32 -0.28 -0.19 -0.09 -0.06 2.28 2.32 2.45 2.47 2.48 2.53 4.27 4.36
0.5 of the way from Γ to X: -0.43 -0.31 -0.26 -0.23 -0.19 -0.08 -0.04 -0.02 2.25 2.31 2.32 2.44 2.52 2.61 4.48 4.66
0.5 of the way from Y to Γ: -0.36 -0.26 -0.23 -0.14 -0.11 -0.07 -0.06 -0.03 2.22 2.25 2.31 2.50 2.57 2.60 4.42 4.72
0.5 of the way from Γ to Z: -0.37 -0.27 -0.19 -0.17 -0.14 -0.11 -0.06 -0.01 2.21 2.25 2.36 2.49 2.56 2.59 4.41 4.50
0.5 of the way from R_2 to Γ: -0.42 -0.36 -0.28 -0.23 -0.19 -0.13 -0.08 -0.04 2.23 2.29 2.31 2.42 2.60 2.64 4.56 4.62
0.5 of the way from Γ to T_2: -0.36 -0.31 -0.19 -0.16 -0.13 -0.07 -0.04 -0.02 2.21 2.25 2.36 2.44 2.57 2.62 4.38 4.59
0.5 of the way from U_2 to Γ: -0.37 -0.31 -0.25 -0.25 -0.20 -0.14 -0.09 -0.09 2.24 2.30 2.33 2.38 2.59 2.65 4.62 4.64
0.5 of the way from Γ to V_2: -0.40 -0.29 -0.28 -0.23 -0.20 -0.14 -0.08 -0.04 2.26 2.32 2.36 2.43 2.51 2.60 4.54 4.62
The density of states per eV and atom, smeared by 0.1 eV, against the energy in eV from the valence top. An orbital's share counts only what lies in the atoms' spheres. Energies with no states are left out. Columns: total, Mg s, Te p, I p, I d.
-4.4: 0.04 0.00 0.01 0.01 0.00
-4.2: 0.68 0.00 0.13 0.18 0.00
-4.0: 1.14 0.00 0.23 0.30 0.01
-3.8: 0.33 0.00 0.06 0.09 0.00
-3.6: 0.45 0.02 0.01 0.15 0.00
-3.4: 0.69 0.04 0.00 0.24 0.00
-3.2: 0.71 0.03 0.00 0.25 0.00
-3.0: 0.64 0.01 0.00 0.25 0.00
-2.8: 0.51 0.00 0.00 0.21 0.00
-2.6: 0.56 0.00 0.01 0.23 0.00
-2.4: 0.52 0.00 0.01 0.22 0.00
-2.2: 0.65 0.00 0.00 0.29 0.00
-2.0: 0.96 0.00 0.00 0.43 0.00
-1.8: 1.11 0.00 0.01 0.51 0.00
-1.6: 1.20 0.00 0.01 0.57 0.00
-1.4: 1.20 0.00 0.01 0.59 0.00
-1.2: 1.28 0.00 0.00 0.65 0.00
-1.0: 1.60 0.00 0.00 0.84 0.00
-0.8: 1.87 0.00 0.00 1.02 0.00
-0.6: 1.88 0.00 0.00 1.05 0.00
-0.4: 1.41 0.00 0.00 0.79 0.00
-0.2: 1.31 0.00 0.00 0.75 0.00
0.0: 0.65 0.00 0.00 0.38 0.00
0.2: 0.03 0.00 0.00 0.02 0.00
2.0: 0.03 0.00 0.01 0.01 0.00
2.2: 0.54 0.00 0.14 0.16 0.01
2.4: 0.86 0.00 0.22 0.25 0.02
2.6: 0.65 0.00 0.17 0.20 0.01
2.8: 0.07 0.00 0.02 0.02 0.00
4.2: 0.08 0.01 0.00 0.01 0.01
4.4: 0.37 0.06 0.00 0.04 0.03
4.6: 0.36 0.06 0.00 0.04 0.02
4.8: 0.48 0.08 0.00 0.07 0.03
5.0: 0.40 0.07 0.00 0.06 0.02
5.2: 0.33 0.05 0.00 0.05 0.02
5.4: 0.12 0.02 0.00 0.02 0.01
5.6: 0.10 0.00 0.00 0.00 0.01
5.8: 0.44 0.00 0.00 0.02 0.04
6.0: 0.48 0.00 0.00 0.02 0.05
6.2: 0.68 0.00 0.00 0.03 0.07
6.4: 0.98 0.00 0.00 0.05 0.10
6.6: 1.13 0.00 0.00 0.07 0.11
6.8: 0.88 0.00 0.00 0.05 0.09
7.0: 1.02 0.00 0.00 0.06 0.12
7.2: 1.18 0.00 0.00 0.07 0.14

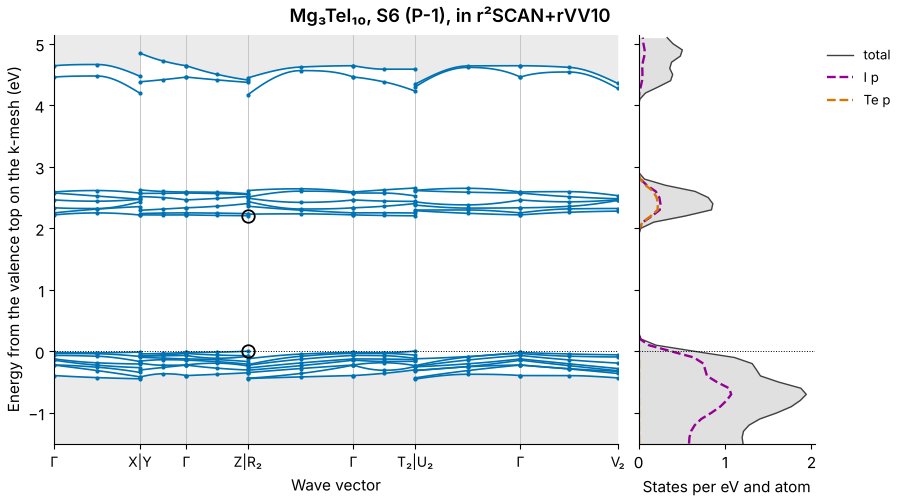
Bands and density of states of S6, in its cell of 28 atoms. The gap is 2.20 eV and direct. The valence top lies at Z with most weight on I p, and the conduction bottom at Z with most on I p. Dots are calculated levels and lines join them in order of energy; only 16 bands round the valence top were kept, and any others lie in the grey areas. Rings mark the band edges.

S7, an ordered state, has 28 atoms in the cell that was calculated.
Its relaxation, from the learned potential's structure, with the volume in Å³/atom, the pressure in GPa, the largest force in eV/Å and the energy in meV/atom above the last step's:
36.143 +0.84 0.222 +2.67
36.870 +0.50 0.222 +1.21
37.201 +0.01 0.021 0.00
Relaxed:
P-1; a 7.225, b 11.041, c 14.628, α 71.2, β 80.5, γ 70.9
Mg 2i 0.201 0.100 0.000
Mg 2i 0.600 0.300 0.001
Mg 1c 0.000 0.500 0.000
Mg 1g 0.000 0.500 0.500
Te 2i 0.386 0.727 0.500
I 2i 0.951 0.347 0.880
I 2i 0.851 0.052 0.121
I 2i 0.560 0.148 0.374
I 2i 0.250 0.252 0.122
I 2i 0.951 0.350 0.377
I 2i 0.334 0.551 0.373
I 2i 0.752 0.748 0.377
I 2i 0.651 0.453 0.120
I 2i 0.157 0.952 0.375
I 2i 0.549 0.148 0.881
Mg has 6 I at 2.89–2.94 Å; Te has 6 I at 2.77–3.24 Å.
By those neighbours, the Mg polyhedra share edges with one another and form isolated groups and sheets; the Te polyhedra share edges with one another and form isolated groups. All the bonds between cations and anions together form chains and sheets.

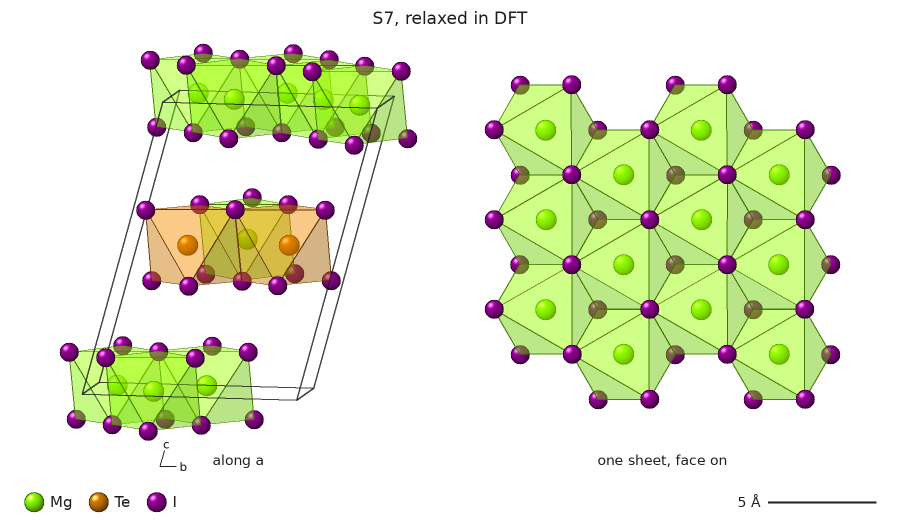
S7, relaxed in DFT, seen along a (left) and as one sheet, face on (right), with its conventional cell outlined. Polyhedra are drawn round Mg and Te.

Volume 37.20 Å³/atom. Energy +0.4 meV/atom above DFT's lowest, where the learned potential had +1.2 above its own lowest of these.
On the final k-mesh, 4×3×2, the largest force is 0.033 eV/Å.
The gap is 2.09 eV, and the smallest direct one 2.12 eV.
The valence top lies at Γ, and is 94% I p and 4% Te s. Its inverse masses along x, y and z are 0.65, 0.99 and 0.20 per electron mass.
The conduction bottom lies at 0.5 of the way from Γ to X, and is 48% I p, 43% Te p, 3% I d and 3% I s. Its inverse masses along x, y and z are 0.09, 0.60 and 0.19 per electron mass.
The relaxation and the bands in r²SCAN+rVV10 took 20.33 CPU core-hours.
In our DFT code, on that code's own k-mesh, r²SCAN without rVV10 gives a gap of 2.11 eV and the hybrid with 19.9% exact exchange 3.10 eV. That share is 1/ε∞, with ε∞ = 5.04 from r²SCAN's linear response for S2, since this one's own ε∞ wasn't calculated. Adding the shift gives 3.08 eV.
The r²SCAN and hybrid runs together took 2.35 CPU core-hours.
The bands nearest the valence top, in eV from it:
Γ: -0.14 -0.11 -0.08 0.00 2.19 2.20 2.22 2.34
X: -0.24 -0.18 -0.14 -0.12 2.13 2.27 2.31 2.37
Y: -0.17 -0.12 -0.04 -0.02 2.19 2.19 2.21 2.32
Z: -0.20 -0.19 -0.16 -0.13 2.14 2.17 2.36 2.36
R: -0.23 -0.19 -0.17 -0.13 2.13 2.24 2.35 2.37
T: -0.24 -0.24 -0.15 -0.15 2.15 2.17 2.33 2.37
U: -0.31 -0.19 -0.17 -0.14 2.15 2.27 2.32 2.38
V: -0.28 -0.22 -0.18 -0.14 2.16 2.25 2.35 2.38
0.5 of the way from Γ to X: -0.22 -0.17 -0.09 -0.04 2.09 2.18 2.38 2.49
0.5 of the way from Y to Γ: -0.17 -0.12 -0.06 -0.01 2.19 2.20 2.21 2.33
0.5 of the way from Γ to Z: -0.16 -0.15 -0.10 -0.09 2.16 2.20 2.25 2.42
0.5 of the way from R to Γ: -0.23 -0.17 -0.09 -0.04 2.10 2.18 2.36 2.48
0.5 of the way from Γ to T: -0.19 -0.15 -0.11 -0.09 2.17 2.20 2.24 2.41
0.5 of the way from U to Γ: -0.24 -0.18 -0.10 -0.05 2.10 2.17 2.37 2.49
0.5 of the way from Γ to V: -0.23 -0.16 -0.11 -0.04 2.10 2.18 2.37 2.48
The density of states per eV and atom, smeared by 0.1 eV, against the energy in eV from the valence top. An orbital's share counts only what lies in the atoms' spheres. Energies with no states are left out. Columns: total, Mg s, Te p, I p, I d.
-4.6: 0.02 0.00 0.00 0.01 0.00
-4.4: 0.32 0.00 0.06 0.09 0.00
-4.2: 0.59 0.00 0.12 0.16 0.00
-4.0: 0.89 0.00 0.18 0.24 0.00
-3.8: 0.60 0.01 0.08 0.18 0.00
-3.6: 0.55 0.03 0.01 0.19 0.00
-3.4: 0.66 0.03 0.00 0.23 0.00
-3.2: 0.94 0.03 0.00 0.35 0.00
-3.0: 0.62 0.00 0.00 0.25 0.00
-2.8: 0.33 0.00 0.00 0.13 0.00
-2.6: 0.27 0.00 0.00 0.11 0.00
-2.4: 0.66 0.00 0.00 0.29 0.00
-2.2: 0.88 0.00 0.00 0.39 0.00
-2.0: 1.03 0.00 0.01 0.47 0.00
-1.8: 1.09 0.00 0.01 0.51 0.00
-1.6: 1.14 0.00 0.01 0.55 0.00
-1.4: 1.31 0.00 0.01 0.65 0.00
-1.2: 1.70 0.00 0.01 0.88 0.00
-1.0: 1.76 0.00 0.00 0.94 0.00
-0.8: 1.71 0.00 0.00 0.94 0.00
-0.6: 1.51 0.00 0.00 0.85 0.00
-0.4: 1.26 0.00 0.00 0.71 0.00
-0.2: 1.17 0.00 0.00 0.67 0.00
0.0: 0.41 0.00 0.00 0.24 0.00
0.2: 0.01 0.00 0.00 0.01 0.00
2.0: 0.15 0.00 0.04 0.04 0.00
2.2: 0.68 0.00 0.18 0.19 0.01
2.4: 0.71 0.00 0.18 0.22 0.01
2.6: 0.49 0.00 0.13 0.15 0.01
2.8: 0.10 0.00 0.03 0.03 0.00
3.8: 0.05 0.01 0.00 0.00 0.00
4.0: 0.13 0.02 0.00 0.01 0.01
4.2: 0.16 0.03 0.00 0.02 0.01
4.4: 0.30 0.05 0.00 0.03 0.02
4.6: 0.30 0.05 0.00 0.04 0.02
4.8: 0.49 0.08 0.00 0.07 0.03
5.0: 0.48 0.08 0.00 0.07 0.03
5.2: 0.24 0.04 0.00 0.03 0.01
5.4: 0.03 0.00 0.00 0.00 0.00
5.6: 0.17 0.00 0.00 0.00 0.02
5.8: 0.51 0.00 0.00 0.02 0.05
6.0: 0.73 0.00 0.00 0.03 0.07

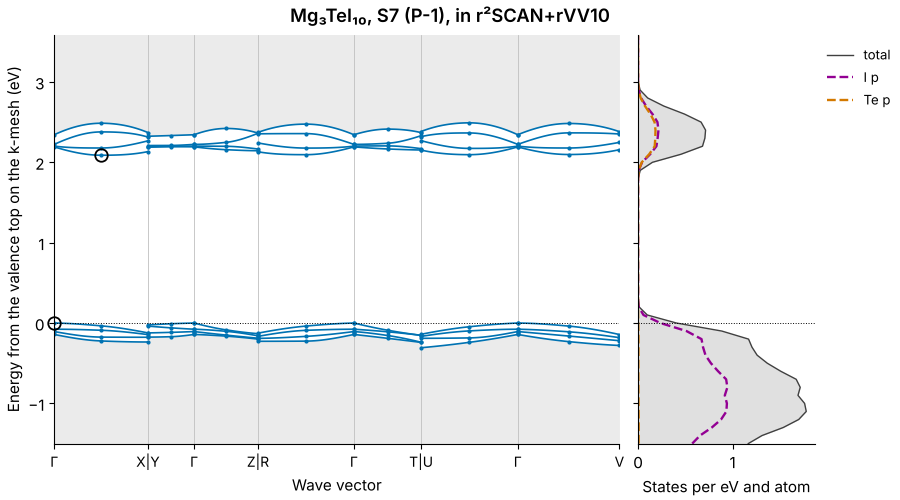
Bands and density of states of S7, in its cell of 28 atoms. The gap is 2.09 eV and indirect. The valence top lies at Γ with most weight on I p, and the conduction bottom between Γ and X with most on I p. Dots are calculated levels and lines join them in order of energy; only 8 bands round the valence top were kept, and any others lie in the grey areas. Rings mark the band edges.

S8, an ordered state, has 28 atoms in the cell that was calculated.
Its relaxation, from the learned potential's structure, with the volume in Å³/atom, the pressure in GPa, the largest force in eV/Å and the energy in meV/atom above the last step's:
36.147 +0.83 0.215 +2.62
36.874 +0.49 0.217 +1.18
37.195 +0.01 0.021 0.00
Relaxed:
C2; a 7.224, b 20.879, c 14.027, α 90.0, β 100.1, γ 90.0
Mg 2b 0.000 0.403 0.500
Mg 2b 0.500 0.304 0.500
Mg 2b 0.000 0.204 0.500
Mg 2b 0.000 0.003 0.500
Mg 2a 0.000 0.303 0.000
Mg 2b 0.500 0.104 0.500
Te 2a 0.500 0.189 0.000
Te 2a 0.500 0.417 0.000
I 4c 0.875 0.304 0.621
I 4c 0.627 0.403 0.380
I 4c 0.885 0.004 0.126
I 4c 0.877 0.403 0.123
I 4c 0.360 0.303 0.127
I 4c 0.876 0.204 0.123
I 4c 0.627 0.204 0.380
I 4c 0.384 0.102 0.125
I 4c 0.875 0.103 0.621
I 4c 0.625 0.004 0.379
Mg has 6 I at 2.89–2.94 Å; Te has 6 I at 2.77–3.24 Å.
By those neighbours, the Mg polyhedra share edges with one another and form isolated groups and sheets; the Te polyhedra share edges with one another and form isolated groups. All the bonds between cations and anions together form chains and sheets.

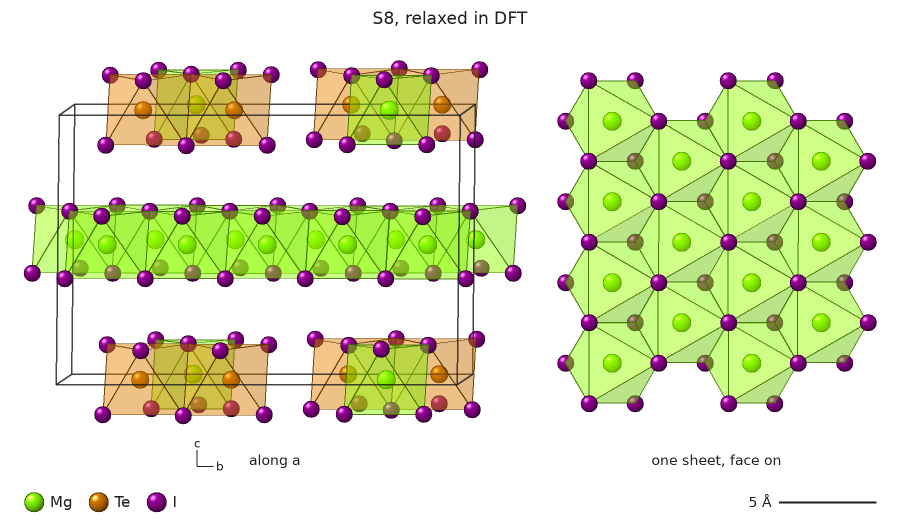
S8, relaxed in DFT, seen along a (left) and as one sheet, face on (right), with its conventional cell outlined. Polyhedra are drawn round Mg and Te.

Volume 37.20 Å³/atom. Energy +0.5 meV/atom above DFT's lowest, where the learned potential had +1.3 above its own lowest of these.
On the final k-mesh, 4×3×2, the largest force is 0.037 eV/Å.
The gap is 2.10 eV, and the smallest direct one 2.14 eV.
The valence top lies at A, and is 94% I p and 4% Te s. Its inverse masses along x, y and z are 0.50, 0.77 and 0.14 per electron mass.
The conduction bottom lies at 0.5 of the way from Γ to V_2, and is 48% I p, 43% Te p, 4% I d and 3% I s. Its inverse masses along x, y and z are 0.14, 0.56 and 0.01 per electron mass.
The relaxation and the bands in r²SCAN+rVV10 took 1049 s on 60 CPU cores (Intel(R) Xeon(R) Processor).
In our DFT code, on that code's own k-mesh, r²SCAN without rVV10 gives a gap of 2.12 eV and the hybrid with 19.9% exact exchange 3.10 eV. That share is 1/ε∞, with ε∞ = 5.04 from r²SCAN's linear response for S2, since this one's own ε∞ wasn't calculated. Adding the shift gives 3.08 eV.
The bands nearest the valence top, in eV from it:
Γ: -0.38 -0.37 -0.22 -0.17 -0.12 -0.10 -0.04 -0.01 2.20 2.20 2.22 2.35 2.46 2.70 4.43 4.59
Y: -0.43 -0.31 -0.27 -0.25 -0.18 -0.17 -0.14 -0.09 2.16 2.17 2.33 2.35 2.44 2.78 3.82 4.73
M: -0.43 -0.34 -0.33 -0.28 -0.28 -0.23 -0.15 -0.15 2.15 2.18 2.37 2.39 2.45 2.77 3.87 4.75
A: -0.39 -0.38 -0.33 -0.18 -0.16 -0.12 -0.07 0.00 2.20 2.21 2.21 2.33 2.49 2.67 4.61 4.62
L_2: -0.50 -0.46 -0.46 -0.34 -0.24 -0.18 -0.17 -0.12 2.15 2.27 2.32 2.38 2.56 2.64 3.82 4.44
V_2: -0.51 -0.42 -0.41 -0.31 -0.26 -0.18 -0.16 -0.13 2.15 2.25 2.36 2.38 2.56 2.64 3.88 4.47
0.5 of the way from Γ to Y: -0.41 -0.32 -0.24 -0.17 -0.17 -0.12 -0.10 -0.07 2.17 2.21 2.23 2.42 2.43 2.73 4.09 4.67
0.5 of the way from Y to M: -0.48 -0.29 -0.27 -0.26 -0.22 -0.17 -0.16 -0.15 2.16 2.18 2.35 2.37 2.44 2.77 3.84 4.74
0.5 of the way from M to A: -0.41 -0.39 -0.36 -0.22 -0.21 -0.15 -0.10 -0.07 2.16 2.20 2.26 2.42 2.46 2.71 4.15 4.78
0.5 of the way from A to Γ: -0.38 -0.38 -0.24 -0.18 -0.17 -0.11 -0.05 -0.01 2.20 2.20 2.22 2.34 2.47 2.69 4.52 4.60
0.5 of the way from L_2 to Γ: -0.47 -0.47 -0.41 -0.33 -0.21 -0.17 -0.09 -0.05 2.11 2.19 2.38 2.50 2.54 2.56 4.26 4.40
0.5 of the way from Γ to V_2: -0.46 -0.43 -0.39 -0.33 -0.22 -0.16 -0.08 -0.04 2.10 2.19 2.37 2.49 2.54 2.56 4.30 4.41
The density of states per eV and atom, smeared by 0.1 eV, against the energy in eV from the valence top. An orbital's share counts only what lies in the atoms' spheres. Energies with no states are left out. Columns: total, Mg s, Te p, I p, I d.
-4.6: 0.02 0.00 0.00 0.01 0.00
-4.4: 0.31 0.00 0.06 0.08 0.00
-4.2: 0.58 0.00 0.12 0.15 0.00
-4.0: 0.89 0.00 0.18 0.24 0.00
-3.8: 0.60 0.01 0.08 0.18 0.00
-3.6: 0.55 0.03 0.01 0.19 0.00
-3.4: 0.66 0.03 0.00 0.23 0.00
-3.2: 0.93 0.03 0.00 0.34 0.00
-3.0: 0.64 0.00 0.00 0.25 0.00
-2.8: 0.33 0.00 0.00 0.14 0.00
-2.6: 0.25 0.00 0.00 0.11 0.00
-2.4: 0.66 0.00 0.00 0.28 0.00
-2.2: 0.89 0.00 0.00 0.39 0.00
-2.0: 1.00 0.00 0.01 0.45 0.00
-1.8: 1.12 0.00 0.01 0.52 0.00
-1.6: 1.12 0.00 0.01 0.54 0.00
-1.4: 1.33 0.00 0.01 0.66 0.00
-1.2: 1.65 0.00 0.01 0.85 0.00
-1.0: 1.79 0.00 0.00 0.95 0.00
-0.8: 1.69 0.00 0.00 0.93 0.00
-0.6: 1.52 0.00 0.00 0.85 0.00
-0.4: 1.29 0.00 0.00 0.73 0.00
-0.2: 1.15 0.00 0.00 0.66 0.00
0.0: 0.44 0.00 0.00 0.26 0.00
0.2: 0.01 0.00 0.00 0.01 0.00
2.0: 0.14 0.00 0.04 0.04 0.00
2.2: 0.68 0.00 0.18 0.19 0.01
2.4: 0.71 0.00 0.18 0.22 0.01
2.6: 0.50 0.00 0.13 0.16 0.01
2.8: 0.11 0.00 0.03 0.03 0.00
3.8: 0.05 0.01 0.00 0.00 0.00
4.0: 0.13 0.02 0.00 0.01 0.01
4.2: 0.16 0.03 0.00 0.02 0.01
4.4: 0.30 0.05 0.00 0.03 0.02
4.6: 0.30 0.05 0.00 0.04 0.02
4.8: 0.48 0.08 0.00 0.07 0.03
5.0: 0.49 0.08 0.00 0.07 0.03
5.2: 0.24 0.04 0.00 0.03 0.01
5.4: 0.03 0.00 0.00 0.00 0.00
5.6: 0.16 0.00 0.00 0.00 0.02
5.8: 0.49 0.00 0.00 0.02 0.05
6.0: 0.77 0.00 0.00 0.03 0.07
6.2: 0.75 0.00 0.00 0.04 0.07
6.4: 0.88 0.00 0.00 0.05 0.09
6.6: 1.04 0.00 0.00 0.06 0.11
6.8: 1.13 0.00 0.00 0.07 0.12
7.0: 1.03 0.00 0.00 0.07 0.11

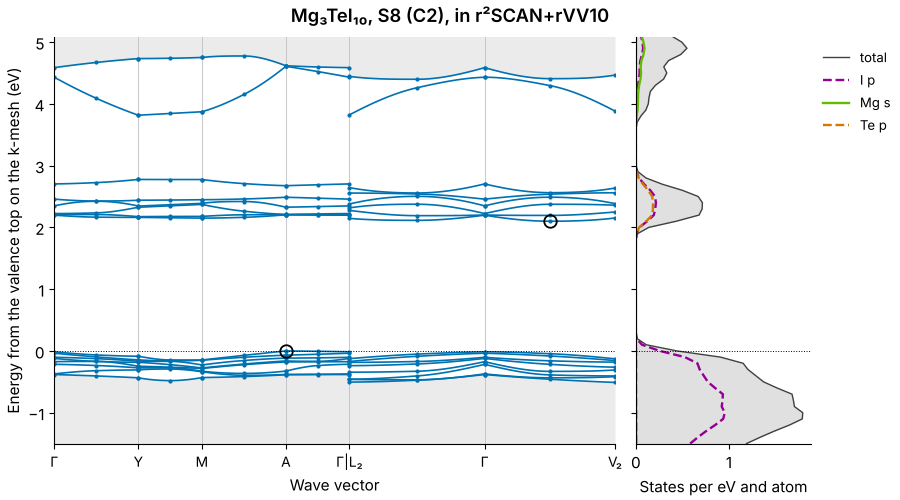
Bands and density of states of S8, in its cell of 28 atoms. The gap is 2.10 eV and indirect. The valence top lies at A with most weight on I p, and the conduction bottom between Γ and V₂ with most on I p. Dots are calculated levels and lines join them in order of energy; only 16 bands round the valence top were kept, and any others lie in the grey areas. Rings mark the band edges.

S9, an ordered state, has 28 atoms in the cell that was calculated.
Its relaxation, from the learned potential's structure, with the volume in Å³/atom, the pressure in GPa, the largest force in eV/Å and the energy in meV/atom above the last step's:
36.052 +0.83 0.225 +2.57
36.778 +0.49 0.223 +1.15
37.089 +0.02 0.018 0.00
Relaxed:
P-1; a 7.224, b 11.042, c 14.594, α 102.6, β 99.4, γ 109.1
Mg 2i 0.101 0.200 0.500
Mg 2i 0.700 0.399 0.500
Mg 1f 0.500 0.000 0.500
Mg 1d 0.500 0.000 0.000
Te 2i 0.114 0.228 0.000
I 2i 0.969 0.351 0.380
I 2i 0.430 0.448 0.621
I 2i 0.294 0.353 0.875
I 2i 0.891 0.546 0.875
I 2i 0.500 0.751 0.877
I 2i 0.115 0.949 0.873
I 2i 0.301 0.850 0.123
I 2i 0.631 0.848 0.620
I 2i 0.170 0.750 0.379
I 2i 0.231 0.047 0.620
Mg has 6 I at 2.89–2.94 Å; Te has 6 I at 2.77–3.24 Å.
By those neighbours, the Mg polyhedra share edges with one another and form isolated groups and sheets; the Te polyhedra share edges with one another and form isolated groups. All the bonds between cations and anions together form chains and sheets.

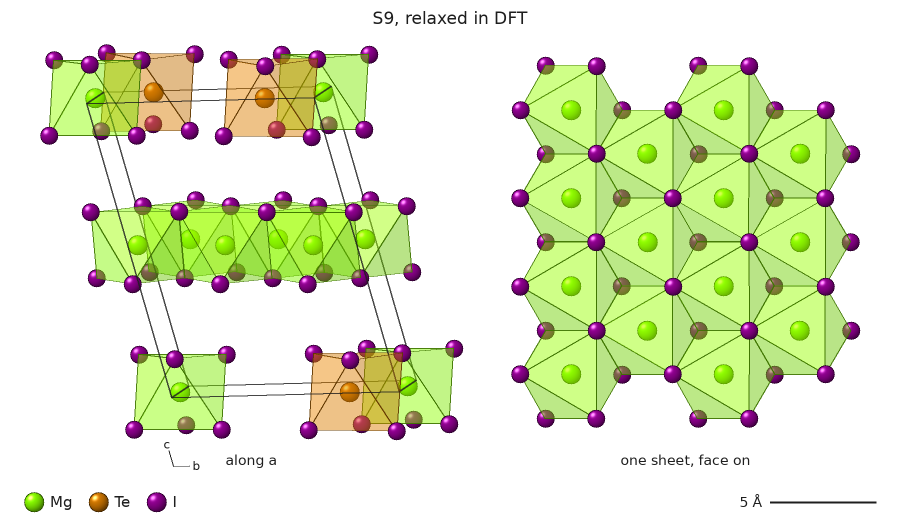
S9, relaxed in DFT, seen along a (left) and as one sheet, face on (right), with its conventional cell outlined. Polyhedra are drawn round Mg and Te.

Volume 37.09 Å³/atom. Energy +0.6 meV/atom above DFT's lowest, where the learned potential had +1.3 above its own lowest of these.
On the final k-mesh, 4×3×2, the largest force is 0.027 eV/Å.
The gap is 2.12 eV, and the smallest direct one 2.17 eV.
The valence top lies at Γ, and is 93% I p and 4% Te s. Its inverse masses along x, y and z are 0.70, 0.80 and 0.10 per electron mass.
The conduction bottom lies at k = (0.250, 0.000, 0.500) in the calculated cell's axes, and is 48% I p, 43% Te p, 4% I s and 3% I d. Its inverse masses along x, y and z are -0.17, 0.72 and 0.25 per electron mass.
The relaxation and the bands in r²SCAN+rVV10 took 17.33 CPU core-hours.
In our DFT code, on that code's own k-mesh, r²SCAN without rVV10 gives a gap of 2.12 eV and the hybrid with 19.9% exact exchange 3.10 eV. That share is 1/ε∞, with ε∞ = 5.02 from r²SCAN's linear response for this state. Adding the shift gives 3.10 eV.
The r²SCAN and hybrid runs together took 3.2 CPU core-hours.
The bands nearest the valence top, in eV from it:
Γ: -0.11 -0.08 -0.07 0.00 2.20 2.21 2.25 2.35
X: -0.24 -0.20 -0.17 -0.12 2.17 2.29 2.35 2.40
Y: -0.15 -0.07 -0.07 -0.01 2.18 2.22 2.25 2.35
Z: -0.23 -0.20 -0.13 -0.09 2.18 2.21 2.38 2.39
R: -0.28 -0.17 -0.17 -0.09 2.15 2.30 2.33 2.40
T: -0.23 -0.23 -0.12 -0.11 2.14 2.23 2.34 2.38
U: -0.27 -0.20 -0.17 -0.09 2.15 2.29 2.34 2.38
V: -0.30 -0.19 -0.15 -0.07 2.13 2.29 2.33 2.39
0.5 of the way from Γ to X: -0.19 -0.15 -0.09 -0.04 2.15 2.20 2.38 2.48
0.5 of the way from Y to Γ: -0.14 -0.08 -0.07 0.00 2.19 2.22 2.25 2.35
0.5 of the way from Γ to Z: -0.16 -0.12 -0.08 -0.06 2.18 2.22 2.29 2.42
0.5 of the way from R to Γ: -0.19 -0.15 -0.08 -0.05 2.14 2.20 2.38 2.49
0.5 of the way from Γ to T: -0.17 -0.14 -0.08 -0.06 2.15 2.24 2.27 2.42
0.5 of the way from U to Γ: -0.17 -0.16 -0.10 -0.04 2.13 2.21 2.37 2.48
0.5 of the way from Γ to V: -0.21 -0.16 -0.10 -0.05 2.14 2.21 2.37 2.49
The density of states per eV and atom, smeared by 0.1 eV, against the energy in eV from the valence top. An orbital's share counts only what lies in the atoms' spheres. Energies with no states are left out. Columns: total, Mg s, Te p, I p, I d.
-4.6: 0.02 0.00 0.00 0.00 0.00
-4.4: 0.29 0.00 0.06 0.08 0.00
-4.2: 0.56 0.00 0.11 0.15 0.00
-4.0: 0.87 0.00 0.17 0.23 0.00
-3.8: 0.64 0.01 0.09 0.19 0.00
-3.6: 0.55 0.03 0.01 0.19 0.00
-3.4: 0.68 0.03 0.00 0.24 0.00
-3.2: 0.91 0.03 0.00 0.34 0.00
-3.0: 0.65 0.01 0.00 0.26 0.00
-2.8: 0.34 0.00 0.00 0.14 0.00
-2.6: 0.26 0.00 0.00 0.11 0.00
-2.4: 0.64 0.00 0.00 0.28 0.00
-2.2: 0.89 0.00 0.00 0.39 0.00
-2.0: 0.99 0.00 0.01 0.45 0.00
-1.8: 1.12 0.00 0.01 0.52 0.00
-1.6: 1.18 0.00 0.01 0.57 0.00
-1.4: 1.24 0.00 0.01 0.62 0.00
-1.2: 1.51 0.00 0.00 0.78 0.00
-1.0: 1.78 0.00 0.00 0.95 0.00
-0.8: 1.83 0.00 0.00 1.00 0.00
-0.6: 1.52 0.00 0.00 0.85 0.00
-0.4: 1.25 0.00 0.00 0.71 0.00
-0.2: 1.20 0.00 0.00 0.69 0.00
0.0: 0.49 0.00 0.00 0.29 0.00
0.2: 0.01 0.00 0.00 0.01 0.00
2.0: 0.12 0.00 0.03 0.03 0.00
2.2: 0.66 0.00 0.17 0.19 0.01
2.4: 0.74 0.00 0.19 0.22 0.01
2.6: 0.52 0.00 0.14 0.16 0.01
2.8: 0.11 0.00 0.03 0.03 0.00
3.8: 0.04 0.01 0.00 0.00 0.00
4.0: 0.14 0.02 0.00 0.01 0.01
4.2: 0.14 0.02 0.00 0.01 0.01
4.4: 0.28 0.05 0.00 0.03 0.02
4.6: 0.30 0.05 0.00 0.04 0.02
4.8: 0.52 0.09 0.00 0.07 0.03
5.0: 0.48 0.08 0.00 0.07 0.03
5.2: 0.25 0.04 0.00 0.03 0.01
5.4: 0.03 0.00 0.00 0.00 0.00
5.6: 0.14 0.00 0.00 0.00 0.01
5.8: 0.41 0.00 0.00 0.01 0.04
6.0: 0.75 0.00 0.00 0.03 0.07

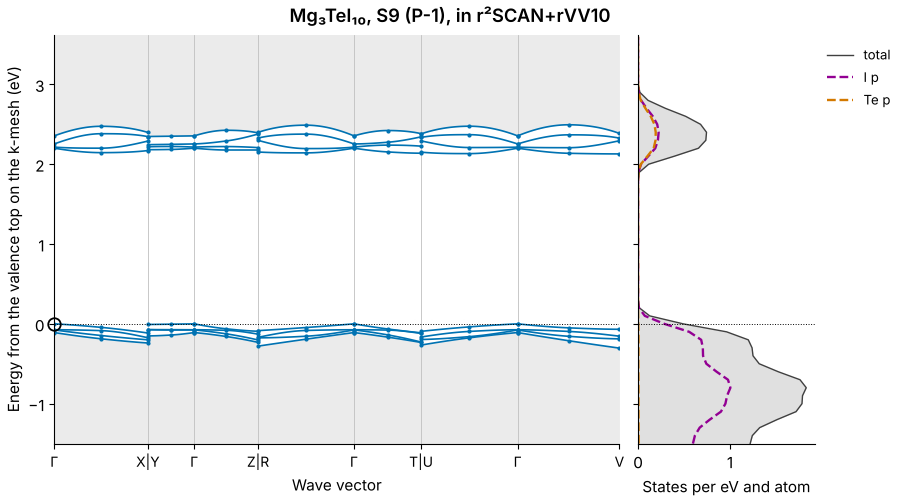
Bands and density of states of S9, in its cell of 28 atoms. The gap is 2.12 eV and indirect. The valence top lies at Γ with most weight on I p, and the conduction bottom at k = (0.25, 0.00, 0.50) in the calculated cell's axes with most on I p. Dots are calculated levels and lines join them in order of energy; only 8 bands round the valence top were kept, and any others lie in the grey areas. A ring marks the valence top.
